# The electronic structure of K3RbV8Ag3AuO24, state by state (part 2 of 2)

The nominal charges in K3RbV8Ag3AuO24 are K +1, Rb +1, V +5, Ag +1, Au +1 and O -2. A search with a learned interatomic potential found its low states, of which a few were chosen to stand for the rest. The states were relaxed in DFT (VASP 6.6.1, r²SCAN+rVV10, PAW, a cutoff of 600 eV, no spin-orbit coupling and no U), keeping their symmetry. They were picked by the potential's energies, as the lowest states of the close polymorphs and of some unlike ones, with samples of the orderings, so some low states are left out. The relaxations used a coarser k-mesh than the final energies and bands. A structure is given by its space group, its conventional cell in Å and degrees, and one atom of each site, with its Wyckoff position and fractional coordinates. Wave vectors and meshes refer to the primitive cell that was calculated, which isn't always the one printed. An atom's neighbours are those within 1.2 times the distance of its nearest, with each distance scaled by the two atoms' covalent radii, and any within the sum of those radii.

F2-5, an ordered state, has 40 atoms in the cell that was calculated.
Relaxed:
P1; a 6.924, b 6.940, c 14.792, α 95.4, β 95.7, γ 116.6
K 0.415 0.385 0.685
K 0.953 0.471 0.863
K 0.903 0.874 0.685
Rb 0.930 0.098 0.323
V 0.213 0.375 0.083
V 0.968 0.999 0.922
V 0.478 0.119 0.426
V 0.350 0.863 0.587
V 0.746 0.848 0.090
V 0.470 0.503 0.922
V 0.974 0.618 0.425
V 0.862 0.355 0.588
Ag 0.438 0.595 0.345
Ag 0.192 0.787 0.225
Ag 0.446 0.963 0.840
Au 0.486 0.174 0.162
O 0.489 0.956 0.337
O 0.494 0.732 0.601
O 0.567 0.132 0.556
O 0.230 0.894 0.466
O 0.080 0.510 0.104
O 0.756 0.743 0.962
O 0.322 0.967 0.687
O 0.872 0.784 0.171
O 0.368 0.269 0.390
O 0.102 0.891 0.869
O 0.375 0.606 0.842
O 0.479 0.589 0.053
O 0.071 0.543 0.336
O 0.006 0.228 0.610
O 0.060 0.625 0.556
O 0.778 0.335 0.450
O 0.647 0.004 0.143
O 0.195 0.296 0.951
O 0.828 0.463 0.685
O 0.327 0.346 0.187
O 0.796 0.701 0.389
O 0.538 0.328 0.869
O 0.804 0.034 0.843
O 0.987 0.082 0.054
K has 6 or 7 O at 2.60–3.05 Å (uncounted ones from 3.12); Rb has 7 O at 2.75–2.98 Å; V has 5 O at 1.61–2.03 Å, not counting any longer bonds; Ag has 4 or 5 O at 2.25–2.59 Å; Au has 2 O at 1.97–1.99 Å.
By those neighbours, the K polyhedra share corners and edges with one another and form sheets; no two Rb share an anion; the V polyhedra share corners and edges with one another and form chains; the Ag polyhedra share edges with one another and form isolated groups; no two Au share an anion. All the bonds between cations and anions together form a three-dimensional network.
Volume 15.62 Å³/atom. Energy +14.1 meV/atom above DFT's lowest, where the learned potential had +4.9 above its own lowest of these.
On the final k-mesh, 4×4×2, the largest force is 0.031 eV/Å.
The gap is 1.52 eV, and the smallest direct one 1.78 eV.
The valence top lies at k = (0.000, 0.000, 0.000) in the calculated cell's axes, and is 59% Ag d, 30% O p and 7% V d. Its inverse masses along x, y and z are 0.59, 0.37 and 0.00 per electron mass.
The conduction bottom lies at k = (0.500, 0.500, 0.500) in the calculated cell's axes, and is 85% V d and 10% O p. Its inverse masses along x, y and z are 0.30, 0.08 and 0.01 per electron mass.
The relaxation and the bands in r²SCAN+rVV10 took 5575 s on 60 CPU cores (Intel(R) Xeon(R) Processor).
In our DFT code, on that code's own k-mesh, r²SCAN without rVV10 gives a gap of 1.53 eV and the hybrid with 23.8% exact exchange 3.51 eV. That share is 1/ε∞, with ε∞ = 4.21 from r²SCAN's linear response for F1-1, since this one's own ε∞ wasn't calculated. Adding the shift gives 3.49 eV.

F2-6, an ordering of polymorph F2, has 40 atoms in the cell that was calculated.
Relaxed:
P1; a 6.950, b 6.972, c 14.431, α 96.3, β 92.0, γ 117.4
K 0.532 0.051 0.120
K 0.661 0.310 0.825
K 0.339 0.536 0.692
Rb 0.635 0.586 0.326
V 0.672 0.818 0.922
V 0.026 0.055 0.088
V 0.847 0.498 0.579
V 0.148 0.610 0.417
V 0.176 0.309 0.924
V 0.529 0.548 0.086
V 0.374 0.979 0.580
V 0.641 0.121 0.416
Ag 0.923 0.955 0.718
Ag 0.152 0.079 0.312
Ag 0.057 0.576 0.160
Au 0.015 0.064 0.502
O 0.906 0.418 0.673
O 0.225 0.431 0.376
O 0.860 0.419 0.443
O 0.142 0.688 0.553
O 0.535 0.953 0.917
O 0.288 0.266 0.047
O 0.083 0.713 0.330
O 0.187 0.233 0.811
O 0.743 0.664 0.605
O 0.129 0.931 0.152
O 0.414 0.643 0.164
O 0.474 0.532 0.950
O 0.506 0.972 0.673
O 0.822 0.025 0.388
O 0.429 0.865 0.459
O 0.582 0.230 0.534
O 0.041 0.447 0.934
O 0.743 0.817 0.057
O 0.513 0.129 0.321
O 0.699 0.727 0.813
O 0.211 0.098 0.614
O 0.692 0.474 0.141
O 0.965 0.217 0.159
O 0.965 0.033 0.952
K has 7 or 8 O at 2.60–3.08 Å; Rb has 7 O at 2.70–2.93 Å; V has 5 O at 1.61–2.02 Å, not counting any longer bonds; Ag has 4 or 5 O at 2.21–2.50 Å; Au has 2 O at 1.99–2.01 Å.
By those neighbours, the K polyhedra share corners and edges with one another and form sheets; no two Rb share an anion; the V polyhedra share corners and edges with one another and form chains; the Ag polyhedra share edges with one another and form isolated groups; no two Au share an anion. All the bonds between cations and anions together form a three-dimensional network.
Volume 15.36 Å³/atom. Energy +15.9 meV/atom above DFT's lowest, where the learned potential had +5.3 above its own lowest of these.
On the final k-mesh, 4×4×2, the largest force is 0.025 eV/Å.
The gap is 1.28 eV, and the smallest direct one 1.33 eV.
The valence top lies at k = (0.000, 0.000, 0.000) in the calculated cell's axes, and is 61% Ag d, 23% O p and 12% V d. Its inverse masses along x, y and z are 0.33, 0.13 and 0.00 per electron mass.
The conduction bottom lies at k = (0.000, 0.500, 0.500) in the calculated cell's axes, and is 86% V d and 10% O p. Its inverse masses along x, y and z are 0.12, 0.14 and 0.01 per electron mass.
The relaxation and the bands in r²SCAN+rVV10 took 5145 s on 60 CPU cores (AMD EPYC).
In our DFT code, on that code's own k-mesh, r²SCAN without rVV10 gives a gap of 1.29 eV and the hybrid with 23.8% exact exchange 3.22 eV. That share is 1/ε∞, with ε∞ = 4.21 from r²SCAN's linear response for F1-1, since this one's own ε∞ wasn't calculated. Adding the shift gives 3.21 eV.

F3-1, one ordering of polymorph F3, has 40 atoms in the cell that was calculated.
Its relaxation, from the learned potential's structure, with the volume in Å³/atom, the pressure in GPa, the largest force in eV/Å and the energy in meV/atom above the last step's:
15.537 -1.00 0.351 +1.68
15.228 -0.28 0.378 +1.07
15.107 +0.41 0.192 +1.12
15.244 +0.08 0.166 +0.45
15.261 -0.02 0.143 +0.27
15.223 +0.14 0.107 +0.06
15.261 -0.07 0.076 +0.18
15.260 +0.02 0.059 +0.10
15.264 0.00 0.116 +0.10
15.263 +0.01 0.023 0.00
Relaxed:
P1; a 6.906, b 6.948, c 14.389, α 93.4, β 93.7, γ 117.1
K 0.685 0.604 0.330
K 0.230 0.831 0.814
K 0.144 0.572 0.164
Rb 0.425 0.516 0.690
V 0.287 0.335 0.917
V 0.619 0.582 0.089
V 0.893 0.510 0.573
V 0.192 0.636 0.411
V 0.780 0.828 0.916
V 0.127 0.064 0.083
V 0.414 0.981 0.578
V 0.683 0.140 0.414
Ag 0.658 0.090 0.165
Ag 0.761 0.293 0.806
Ag 0.191 0.114 0.311
Au 0.045 0.061 0.497
O 0.947 0.455 0.679
O 0.274 0.476 0.356
O 0.908 0.429 0.437
O 0.191 0.687 0.548
O 0.132 0.424 0.863
O 0.877 0.791 0.046
O 0.113 0.755 0.331
O 0.808 0.687 0.827
O 0.786 0.675 0.580
O 0.720 0.436 0.143
O 0.013 0.143 0.168
O 0.077 0.056 0.947
O 0.534 0.965 0.675
O 0.851 0.032 0.381
O 0.469 0.881 0.456
O 0.633 0.235 0.535
O 0.668 0.978 0.879
O 0.327 0.346 0.057
O 0.547 0.163 0.322
O 0.412 0.257 0.840
O 0.241 0.084 0.609
O 0.295 0.979 0.128
O 0.574 0.729 0.171
O 0.530 0.608 0.961
K has 7 O at 2.62–3.06 Å; Rb has 8 O at 2.81–3.21 Å; V has 5 O at 1.61–2.02 Å, not counting any longer bonds; Ag has 5 or 6 O at 2.28–2.65 Å; Au has 2 O at 1.98–2.02 Å.
By those neighbours, the K polyhedra share edges with one another and form isolated groups and chains; no two Rb share an anion; the V polyhedra share corners and edges with one another and form chains; the Ag polyhedra share corners with one another and form isolated groups and chains; no two Au share an anion. All the bonds between cations and anions together form a three-dimensional network.

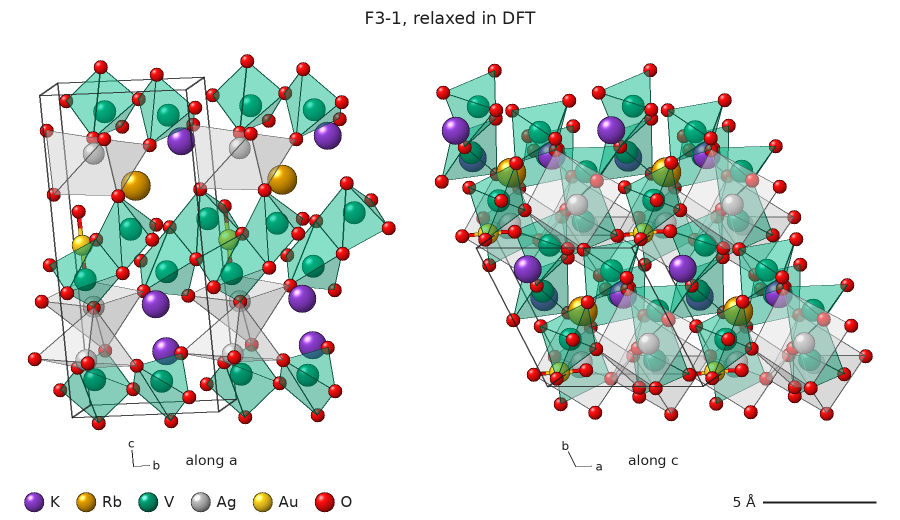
F3-1, relaxed in DFT, seen along a (left) and along c (right), with its conventional cell outlined. Polyhedra are drawn round V and Ag, and the bonds of K and Rb are left out.

Volume 15.26 Å³/atom. Energy +13.0 meV/atom above DFT's lowest, where the learned potential had +3.5 above its own lowest of these.
On the final k-mesh, 4×4×2, the largest force is 0.020 eV/Å.
The gap is 1.53 eV, and the smallest direct one 1.58 eV.
The valence top lies at k = (0.000, 0.000, 0.000) in the calculated cell's axes, and is 60% Ag d, 26% O p and 10% V d. Its inverse masses along x, y and z are 0.44, 0.19 and 0.00 per electron mass.
The conduction bottom lies at k = (0.250, 0.500, 0.500) in the calculated cell's axes, and is 83% V d and 12% O p. Its inverse masses along x, y and z are 0.04, 0.17 and 0.00 per electron mass.
The relaxation and the bands in r²SCAN+rVV10 took 3686 s on 60 CPU cores (AMD EPYC).
In our DFT code, on that code's own k-mesh, r²SCAN without rVV10 gives a gap of 1.54 eV and the hybrid with 23.8% exact exchange 3.48 eV. That share is 1/ε∞, with ε∞ = 4.21 from r²SCAN's linear response for F1-1, since this one's own ε∞ wasn't calculated. Adding the shift gives 3.47 eV.
The density of states per eV and atom, smeared by 0.1 eV, against the energy in eV from the valence top. An orbital's share counts only what lies in the atoms' spheres. Energies with no states are left out. Columns: total, O p, V d, Ag d, Au d.
-6.8: 0.11 0.05 0.01 0.00 0.02
-6.6: 0.24 0.12 0.03 0.00 0.03
-6.4: 0.16 0.09 0.03 0.00 0.00
-6.2: 0.35 0.19 0.06 0.00 0.00
-6.0: 0.20 0.11 0.03 0.00 0.00
-5.8: 0.39 0.20 0.06 0.00 0.02
-5.6: 0.59 0.29 0.09 0.01 0.04
-5.4: 0.59 0.29 0.10 0.01 0.02
-5.2: 0.54 0.27 0.09 0.01 0.02
-5.0: 0.74 0.37 0.13 0.02 0.01
-4.8: 0.79 0.39 0.14 0.03 0.02
-4.6: 0.86 0.43 0.14 0.04 0.01
-4.4: 0.88 0.45 0.14 0.05 0.01
-4.2: 1.02 0.53 0.16 0.05 0.01
-4.0: 0.99 0.52 0.15 0.04 0.02
-3.8: 0.93 0.50 0.13 0.04 0.02
-3.6: 0.84 0.46 0.10 0.03 0.02
-3.4: 0.80 0.44 0.08 0.04 0.02
-3.2: 0.90 0.49 0.07 0.05 0.03
-3.0: 0.96 0.52 0.07 0.06 0.05
-2.8: 0.95 0.50 0.06 0.07 0.09
-2.6: 0.94 0.49 0.06 0.07 0.09
-2.4: 0.86 0.46 0.04 0.09 0.07
-2.2: 0.86 0.47 0.03 0.10 0.06
-2.0: 0.83 0.43 0.02 0.13 0.06
-1.8: 0.95 0.42 0.03 0.25 0.06
-1.6: 1.09 0.44 0.03 0.33 0.08
-1.4: 0.77 0.29 0.03 0.24 0.08
-1.2: 0.64 0.18 0.02 0.30 0.04
-1.0: 0.64 0.16 0.02 0.34 0.01
-0.8: 0.52 0.14 0.02 0.26 0.03
-0.6: 0.42 0.10 0.02 0.22 0.02
-0.4: 0.18 0.04 0.01 0.10 0.00
-0.2: 0.30 0.07 0.03 0.17 0.00
0.0: 0.14 0.03 0.01 0.08 0.00
0.2: 0.01 0.00 0.00 0.00 0.00
1.4: 0.06 0.01 0.04 0.00 0.00
1.6: 0.20 0.02 0.15 0.00 0.00
1.8: 0.27 0.04 0.19 0.00 0.00
2.0: 0.44 0.06 0.31 0.00 0.00
2.2: 0.50 0.07 0.35 0.00 0.00
2.4: 0.55 0.09 0.37 0.00 0.00
2.6: 0.58 0.10 0.39 0.01 0.00
2.8: 0.62 0.11 0.41 0.01 0.00
3.0: 0.67 0.12 0.44 0.01 0.00
3.2: 0.59 0.10 0.38 0.00 0.00
3.4: 0.57 0.10 0.36 0.00 0.00
3.6: 0.53 0.10 0.31 0.00 0.00
3.8: 0.51 0.09 0.29 0.00 0.00
4.0: 0.52 0.10 0.29 0.00 0.01
4.2: 0.41 0.08 0.21 0.00 0.00
4.4: 0.47 0.09 0.24 0.00 0.00
4.6: 0.55 0.12 0.28 0.00 0.00
4.8: 0.59 0.13 0.28 0.00 0.01
5.0: 0.63 0.15 0.30 0.00 0.01
5.2: 0.45 0.11 0.22 0.00 0.00
5.4: 0.37 0.09 0.18 0.00 0.00
5.6: 0.24 0.06 0.10 0.00 0.00
5.8: 0.28 0.07 0.09 0.00 0.00

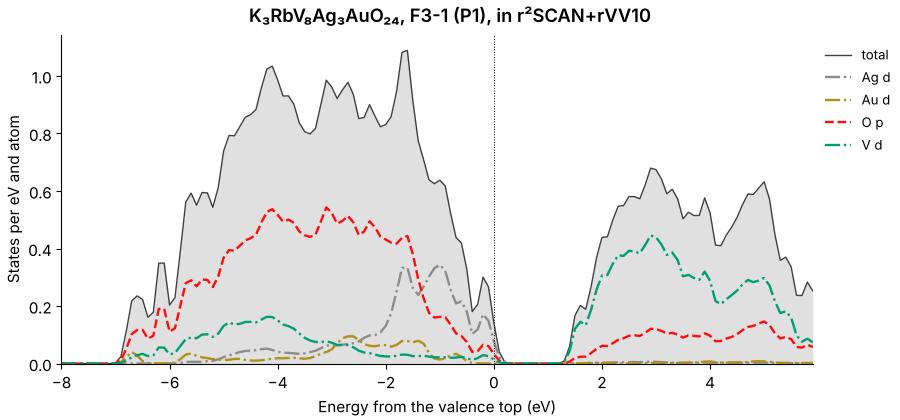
Density of states of F3-1, smeared by 0.1 eV. The gap on the k-mesh is 1.53 eV. The valence top has most weight on Ag d, and the conduction bottom on V d. No bands along a path were calculated for this cell of 40 atoms.

F3-4, an ordering of polymorph F3, has 40 atoms in the cell that was calculated.
Relaxed:
P1; a 6.913, b 6.934, c 14.473, α 93.5, β 94.7, γ 117.0
K 0.689 0.619 0.328
K 0.144 0.581 0.165
K 0.751 0.274 0.823
Rb 0.443 0.538 0.694
V 0.274 0.307 0.915
V 0.611 0.562 0.087
V 0.914 0.532 0.574
V 0.200 0.653 0.409
V 0.770 0.798 0.916
V 0.106 0.068 0.085
V 0.433 0.999 0.577
V 0.695 0.157 0.414
Ag 0.644 0.080 0.167
Ag 0.216 0.792 0.815
Ag 0.199 0.130 0.312
Au 0.062 0.082 0.496
O 0.984 0.493 0.680
O 0.280 0.491 0.355
O 0.919 0.447 0.436
O 0.207 0.708 0.546
O 0.178 0.457 0.864
O 0.866 0.789 0.048
O 0.117 0.769 0.330
O 0.853 0.708 0.827
O 0.802 0.693 0.579
O 0.717 0.430 0.148
O 0.006 0.152 0.171
O 0.018 0.076 0.953
O 0.553 0.979 0.673
O 0.858 0.045 0.381
O 0.479 0.899 0.454
O 0.659 0.251 0.537
O 0.586 0.871 0.876
O 0.316 0.346 0.055
O 0.553 0.177 0.322
O 0.321 0.159 0.834
O 0.267 0.111 0.606
O 0.282 0.986 0.127
O 0.565 0.723 0.163
O 0.571 0.517 0.950
K has 7 O at 2.62–3.11 Å; Rb has 9 O at 2.81–3.27 Å; V has 5 O at 1.61–2.05 Å, not counting any longer bonds; Ag has 5 O at 2.28–2.58 Å; Au has 2 O at 1.98–2.02 Å.
By those neighbours, the K polyhedra share edges with one another and form isolated groups and chains; no two Rb share an anion; the V polyhedra share corners and edges with one another and form chains; the Ag polyhedra share corners with one another and form isolated groups and chains; no two Au share an anion. All the bonds between cations and anions together form a three-dimensional network.
Volume 15.30 Å³/atom. Energy +14.2 meV/atom above DFT's lowest, where the learned potential had +4.5 above its own lowest of these.
On the final k-mesh, 4×4×2, the largest force is 0.030 eV/Å.
The gap is 1.65 eV, and the smallest direct one 1.70 eV.
The valence top lies at k = (0.000, 0.000, 0.500) in the calculated cell's axes, and is 59% Ag d, 26% O p and 10% V d. Its inverse masses along x, y and z are 0.55, 0.19 and 0.02 per electron mass.
The conduction bottom lies at k = (0.250, 0.500, 0.000) in the calculated cell's axes, and is 83% V d and 12% O p. Its inverse masses along x, y and z are 0.04, 0.15 and 0.00 per electron mass.
The relaxation and the bands in r²SCAN+rVV10 took 3164 s on 60 CPU cores (AMD EPYC).
In our DFT code, on that code's own k-mesh, r²SCAN without rVV10 gives a gap of 1.65 eV and the hybrid with 23.8% exact exchange 3.61 eV. That share is 1/ε∞, with ε∞ = 4.21 from r²SCAN's linear response for F1-1, since this one's own ε∞ wasn't calculated. Adding the shift gives 3.60 eV.

F3-56, an ordering of polymorph F3, has 40 atoms in the cell that was calculated.
Relaxed:
P1; a 6.713, b 6.807, c 14.689, α 94.3, β 92.8, γ 115.4
K 0.706 0.593 0.316
Rb 0.204 0.840 0.798
K 0.429 0.517 0.681
K 0.187 0.085 0.295
V 0.269 0.352 0.915
V 0.610 0.582 0.082
V 0.908 0.500 0.580
V 0.216 0.617 0.420
V 0.752 0.850 0.916
V 0.118 0.069 0.072
V 0.429 0.981 0.583
V 0.701 0.137 0.419
Ag 0.640 0.093 0.153
Ag 0.137 0.587 0.160
Ag 0.742 0.310 0.804
Au 0.049 0.047 0.515
O 0.964 0.423 0.679
O 0.334 0.457 0.396
O 0.925 0.425 0.446
O 0.209 0.683 0.556
O 0.091 0.444 0.881
O 0.854 0.812 0.042
O 0.139 0.685 0.323
O 0.765 0.710 0.822
O 0.807 0.673 0.600
O 0.755 0.466 0.135
O 0.021 0.194 0.149
O 0.061 0.063 0.941
O 0.565 0.961 0.672
O 0.867 0.008 0.398
O 0.465 0.892 0.456
O 0.639 0.237 0.538
O 0.641 0.015 0.891
O 0.359 0.320 0.043
O 0.598 0.161 0.320
O 0.381 0.291 0.826
O 0.253 0.082 0.625
O 0.261 0.958 0.128
O 0.527 0.704 0.165
O 0.506 0.624 0.961
K has 6 or 7 O at 2.58–2.94 Å; Rb has 8 O at 2.74–3.09 Å; V has 5 O at 1.61–2.02 Å, not counting any longer bonds; Ag has 5 or 6 O at 2.30–2.73 Å; Au has 2 O at 1.99–2.00 Å.
By those neighbours, the K polyhedra share edges with one another and form isolated groups and chains; no two Rb share an anion; the V polyhedra share corners and edges with one another and form chains; the Ag polyhedra share edges with one another and form isolated groups and chains; no two Au share an anion. All the bonds between cations and anions together form a three-dimensional network.
Volume 15.05 Å³/atom. Energy +23.7 meV/atom above DFT's lowest, where the learned potential had +13.0 above its own lowest of these.
On the final k-mesh, 4×4×2, the largest force is 0.037 eV/Å.
The gap is 1.71 eV, and the smallest direct one 1.72 eV.
The valence top lies at k = (0.250, 0.250, 0.000) in the calculated cell's axes, and is 57% Ag d, 33% O p and 7% V d. Its inverse masses along x, y and z are 0.29, 0.28 and 0.01 per electron mass.
The conduction bottom lies at k = (0.000, 0.500, 0.500) in the calculated cell's axes, and is 83% V d and 13% O p. Its inverse masses along x, y and z are 0.07, 0.01 and 0.00 per electron mass.
The relaxation and the bands in r²SCAN+rVV10 took 11652 s on 60 CPU cores (Intel(R) Xeon(R) Processor).
In our DFT code, on that code's own k-mesh, r²SCAN without rVV10 gives a gap of 1.72 eV and the hybrid with 23.8% exact exchange 3.78 eV. That share is 1/ε∞, with ε∞ = 4.21 from r²SCAN's linear response for F1-1, since this one's own ε∞ wasn't calculated. Adding the shift gives 3.77 eV.

F3-7, an ordering of polymorph F3, has 40 atoms in the cell that was calculated.
Relaxed:
P1; a 6.902, b 6.950, c 14.332, α 93.1, β 92.7, γ 117.1
K 0.632 0.078 0.137
K 0.205 0.823 0.809
K 0.428 0.517 0.686
Rb 0.705 0.617 0.328
V 0.282 0.326 0.912
V 0.599 0.569 0.085
V 0.900 0.510 0.577
V 0.211 0.634 0.416
V 0.759 0.843 0.915
V 0.111 0.058 0.082
V 0.426 0.981 0.582
V 0.701 0.144 0.417
Ag 0.125 0.564 0.171
Ag 0.754 0.294 0.804
Ag 0.212 0.111 0.309
Au 0.068 0.071 0.501
O 0.956 0.452 0.682
O 0.293 0.461 0.376
O 0.920 0.437 0.441
O 0.199 0.691 0.552
O 0.121 0.421 0.869
O 0.819 0.846 0.053
O 0.151 0.749 0.328
O 0.784 0.710 0.822
O 0.789 0.671 0.586
O 0.771 0.495 0.138
O 0.066 0.204 0.168
O 0.061 0.050 0.944
O 0.538 0.954 0.678
O 0.880 0.049 0.385
O 0.488 0.884 0.460
O 0.646 0.235 0.539
O 0.641 0.993 0.887
O 0.370 0.290 0.044
O 0.571 0.163 0.322
O 0.394 0.257 0.826
O 0.256 0.089 0.614
O 0.213 0.909 0.128
O 0.487 0.654 0.167
O 0.518 0.597 0.957
K has 6 or 7 O at 2.57–3.07 Å (uncounted ones from 3.10); Rb has 7 O at 2.68–2.93 Å; V has 5 O at 1.61–2.02 Å, not counting any longer bonds; Ag has 5 O at 2.28–2.67 Å; Au has 2 O at 1.98–2.01 Å.
By those neighbours, the K polyhedra share corners and edges with one another and form isolated groups and sheets; no two Rb share an anion; the V polyhedra share corners and edges with one another and form chains; the Ag polyhedra share corners with one another and form isolated groups and chains; no two Au share an anion. All the bonds between cations and anions together form a three-dimensional network.
Volume 15.22 Å³/atom. Energy +18.2 meV/atom above DFT's lowest, where the learned potential had +6.8 above its own lowest of these.
On the final k-mesh, 4×4×2, the largest force is 0.020 eV/Å.
The gap is 1.57 eV, and the smallest direct one 1.65 eV.
The valence top lies at k = (0.000, 0.000, 0.500) in the calculated cell's axes, and is 61% Ag d, 25% O p and 10% V d. Its inverse masses along x, y and z are 0.48, 0.28 and 0.01 per electron mass.
The conduction bottom lies at k = (0.000, 0.500, 0.500) in the calculated cell's axes, and is 85% V d and 12% O p. Its inverse masses along x, y and z are 0.12, 0.06 and 0.00 per electron mass.
The relaxation and the bands in r²SCAN+rVV10 took 3877 s on 60 CPU cores (Intel(R) Xeon(R) Processor).
In our DFT code, on that code's own k-mesh, r²SCAN without rVV10 gives a gap of 1.58 eV and the hybrid with 23.8% exact exchange 3.55 eV. That share is 1/ε∞, with ε∞ = 4.21 from r²SCAN's linear response for F1-1, since this one's own ε∞ wasn't calculated. Adding the shift gives 3.54 eV.

F4-1, one ordering of polymorph F4, has 40 atoms in the cell that was calculated.
Relaxed:
P1; a 6.575, b 8.969, c 9.158, α 92.7, β 90.8, γ 90.7
K 0.006 0.470 0.513
K 0.497 0.005 0.436
K 0.487 0.473 0.509
Rb 0.989 0.002 0.445
V 0.745 0.665 0.229
V 0.249 0.206 0.754
V 0.740 0.255 0.197
V 0.241 0.231 0.183
V 0.747 0.212 0.714
V 0.256 0.765 0.730
V 0.246 0.677 0.218
V 0.749 0.749 0.720
Ag 0.001 0.495 0.935
Ag 0.037 0.941 0.003
Ag 0.483 0.495 0.937
Au 0.608 0.943 0.993
O 0.244 0.283 0.010
O 0.990 0.282 0.782
O 0.481 0.269 0.272
O 0.500 0.749 0.271
O 0.741 0.320 0.037
O 0.740 0.250 0.539
O 0.509 0.278 0.788
O 0.237 0.044 0.177
O 0.996 0.748 0.271
O 0.261 0.580 0.734
O 0.263 0.793 0.555
O 0.244 0.505 0.269
O 0.251 0.214 0.574
O 0.727 0.061 0.168
O 0.244 0.027 0.787
O 0.999 0.799 0.792
O 0.744 0.494 0.291
O 0.746 0.640 0.051
O 0.742 0.567 0.740
O 0.513 0.811 0.813
O 0.240 0.669 0.037
O 0.739 0.761 0.541
O 0.750 0.029 0.713
O 0.999 0.267 0.270
K has 8 or 9 O at 2.64–3.16 Å (uncounted ones from 3.17); Rb has 9 O at 2.72–3.12 Å; V has 4 O at 1.61–1.87 Å; Ag has 3 or 7 O at 2.21–2.66 Å (uncounted ones from 2.75); Au has 2 O at 2.02–2.07 Å.
By those neighbours, the K polyhedra share corners and faces with one another and form sheets; no two Rb share an anion; the V polyhedra share corners with one another and form chains; the Ag polyhedra share faces with one another and form isolated groups and chains; no two Au share an anion. All the bonds between cations and anions together form a three-dimensional network.
Volume 13.48 Å³/atom. Energy +42.8 meV/atom above DFT's lowest, where the learned potential had +45.2 above its own lowest of these.
On the final k-mesh, 4×3×3, the largest force is 0.035 eV/Å.
The gap is 1.96 eV, and direct to within 0.005 eV.
The valence top lies at k = (0.000, 0.333, 0.333) in the calculated cell's axes, and is 41% Ag d, 29% O p, 20% Au d, 5% Au s and 4% V d. Its inverse masses along x, y and z are 0.28, 0.04 and 0.02 per electron mass.
The conduction bottom lies at k = (0.000, 0.333, 0.000) in the calculated cell's axes, and is 80% V d and 12% O p. Its inverse masses along x, y and z are 1.43, 0.07 and 0.46 per electron mass.
The relaxation and the bands in r²SCAN+rVV10 took 3878 s on 60 CPU cores (AMD EPYC).
In our DFT code, on that code's own k-mesh, r²SCAN without rVV10 gives a gap of 1.95 eV and the hybrid with 23.8% exact exchange 3.71 eV. That share is 1/ε∞, with ε∞ = 4.21 from r²SCAN's linear response for F1-1, since this one's own ε∞ wasn't calculated. Adding the shift gives 3.71 eV.

F4-187, an ordering of polymorph F4, has 40 atoms in the cell that was calculated.
Relaxed:
P1; a 6.690, b 7.742, c 10.630, α 89.6, β 89.1, γ 89.6
K 0.497 0.028 0.532
K 0.999 0.996 0.049
K 0.496 0.514 0.021
Rb 0.999 0.514 0.017
V 0.755 0.270 0.790
V 0.221 0.794 0.313
V 0.759 0.778 0.762
V 0.257 0.776 0.771
V 0.721 0.740 0.277
V 0.236 0.228 0.297
V 0.263 0.267 0.789
V 0.742 0.310 0.318
Ag 0.081 0.517 0.555
Ag 0.489 0.009 0.026
Ag 0.996 0.044 0.543
Au 0.605 0.543 0.571
O 0.271 0.787 0.926
O 0.013 0.711 0.244
O 0.507 0.728 0.694
O 0.510 0.230 0.723
O 0.737 0.797 0.914
O 0.752 0.838 0.411
O 0.440 0.682 0.287
O 0.241 0.982 0.727
O 0.009 0.255 0.723
O 0.246 0.386 0.197
O 0.212 0.289 0.448
O 0.275 0.481 0.800
O 0.189 0.814 0.468
O 0.777 0.981 0.710
O 0.256 0.997 0.242
O 0.946 0.188 0.277
O 0.739 0.483 0.809
O 0.745 0.200 0.937
O 0.736 0.494 0.227
O 0.527 0.198 0.302
O 0.270 0.203 0.939
O 0.761 0.362 0.474
O 0.687 0.882 0.165
O 0.013 0.703 0.722
K has 8 or 9 O at 2.56–3.14 Å (uncounted ones from 3.20); Rb has 9 O at 2.73–3.12 Å; V has 4 or 5 O at 1.61–1.99 Å, not counting any longer bonds; Ag has 4 to 6 O at 2.22–2.70 Å (uncounted ones from 2.73); Au has 2 O at 2.02–2.04 Å.
By those neighbours, the K polyhedra share corners with one another and form isolated groups and sheets; no two Rb share an anion; the V polyhedra share corners with one another and form chains and sheets; the Ag polyhedra share corners with one another and form isolated groups and chains; no two Au share an anion. All the bonds between cations and anions together form a three-dimensional network.
Volume 13.76 Å³/atom. Energy +49.9 meV/atom above DFT's lowest, where the learned potential had +51.6 above its own lowest of these.
On the final k-mesh, 4×3×2, the largest force is 0.036 eV/Å.
The gap is 2.11 eV, and direct to within 0.005 eV.
The valence top lies at k = (0.000, 0.333, 0.500) in the calculated cell's axes, and is 35% O p, 32% Ag d, 22% Au d, 5% Au s and 4% V d. Its inverse masses along x, y and z are 0.39, 0.07 and 0.01 per electron mass.
The conduction bottom lies at k = (0.000, 0.333, 0.000) in the calculated cell's axes, and is 80% V d and 13% O p. Its inverse masses along x, y and z are 0.50, 0.01 and 0.11 per electron mass.
The relaxation and the bands in r²SCAN+rVV10 took 3279 s on 60 CPU cores (Intel(R) Xeon(R) Processor).
In our DFT code, on that code's own k-mesh, r²SCAN without rVV10 gives a gap of 2.11 eV and the hybrid with 23.8% exact exchange 3.91 eV. That share is 1/ε∞, with ε∞ = 4.21 from r²SCAN's linear response for F1-1, since this one's own ε∞ wasn't calculated. Adding the shift gives 3.91 eV.

S159, an ordered state, has 40 atoms in the cell that was calculated.
Its relaxation, from the learned potential's structure, with the volume in Å³/atom, the pressure in GPa, the largest force in eV/Å and the energy in meV/atom above the last step's:
15.389 -1.25 0.424 +2.10
15.083 -0.61 0.490 +1.69
14.986 +0.47 0.148 +0.69
15.175 -0.12 0.118 +0.19
15.120 -0.04 0.059 +0.09
15.105 -0.07 0.049 0.00
15.105 +0.16 0.059 -0.04
15.146 -0.10 0.031 0.00
Relaxed:
Cm; a 14.966, b 10.940, c 9.761, α 90.0, β 130.7, γ 90.0
K 2a 0.878 0.500 0.549
K 2a 0.680 0.500 0.612
K 2a 0.654 0.000 0.465
Rb 2a 0.878 0.000 0.073
V 4b 0.622 0.289 0.206
V 4b 0.872 0.783 0.778
V 4b 0.879 0.719 0.294
V 4b 0.123 0.710 0.730
Ag 2a 0.058 0.500 0.989
Ag 2a 0.915 0.000 0.530
Ag 2a 0.614 0.500 0.931
Au 2a 0.369 0.000 0.104
O 4b 0.750 0.833 0.761
O 4b 0.004 0.848 0.982
O 4b 0.003 0.655 0.504
O 4b 0.608 0.641 0.745
O 4b 0.852 0.841 0.604
O 4b 0.880 0.366 0.779
O 4b 0.121 0.634 0.872
O 4b 0.255 0.843 0.256
O 4b 0.615 0.139 0.208
O 4b 0.373 0.816 0.116
O 4b 0.883 0.866 0.315
O 4b 0.613 0.651 0.349
K has 6 or 8 O at 2.64–3.03 Å; Rb has 8 O at 2.75–3.16 Å; V has 4 O at 1.62–1.82 Å; Ag has 4 or 6 O at 2.30–2.69 Å; Au has 2 O at 2.01 Å.
By those neighbours, the K polyhedra share edges with one another and form isolated groups; no two Rb share an anion; the V polyhedra share corners with one another and form chains; the Ag polyhedra share edges with one another and form isolated groups; no two Au share an anion. All the bonds between cations and anions together form a three-dimensional network.

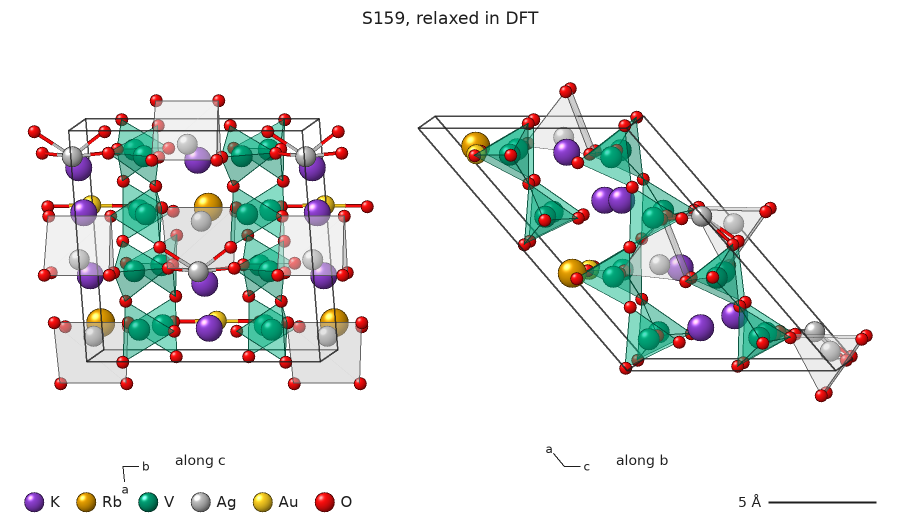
S159, relaxed in DFT, seen along c (left) and along b (right), with its conventional cell outlined. Polyhedra are drawn round V and Ag where four to nine neighbours enclose it, and the bonds of K and Rb are left out.

Volume 15.15 Å³/atom. Energy +12.7 meV/atom above DFT's lowest, where the learned potential had +9.1 above its own lowest of these.
On the final k-mesh, 3×3×3, the largest force is 0.033 eV/Å.
The gap is 1.86 eV, and the smallest direct one 1.89 eV.
The valence top lies at k = (0.333, 0.333, 0.000) in the calculated cell's axes, and is 64% Ag d, 24% O p and 8% V d. Its inverse masses along x, y and z are 0.08, 0.33 and 0.06 per electron mass.
The conduction bottom lies at k = (0.000, 0.000, 0.000) in the calculated cell's axes, and is 81% V d and 12% O p. Its inverse masses along x, y and z are 0.22, 0.34 and 0.22 per electron mass.
The relaxation and the bands in r²SCAN+rVV10 took 71.82 CPU core-hours.
In our DFT code, on that code's own k-mesh, r²SCAN without rVV10 gives a gap of 1.87 eV and the hybrid with 23.8% exact exchange 3.87 eV. That share is 1/ε∞, with ε∞ = 4.21 from r²SCAN's linear response for F1-1, since this one's own ε∞ wasn't calculated. Adding the shift gives 3.86 eV.
The density of states per eV and atom, smeared by 0.1 eV, against the energy in eV from the valence top. An orbital's share counts only what lies in the atoms' spheres. Energies with no states are left out. Columns: total, O p, V d, Ag d, Au d.
-6.4: 0.05 0.02 0.00 0.00 0.01
-6.2: 0.19 0.08 0.02 0.00 0.04
-6.0: 0.01 0.01 0.00 0.00 0.00
-5.6: 0.25 0.14 0.06 0.00 0.00
-5.4: 1.12 0.63 0.26 0.00 0.00
-5.2: 0.90 0.49 0.18 0.01 0.02
-5.0: 0.86 0.41 0.14 0.01 0.06
-4.8: 0.96 0.47 0.17 0.02 0.03
-4.6: 0.90 0.45 0.15 0.04 0.01
-4.4: 0.98 0.49 0.16 0.04 0.01
-4.2: 1.03 0.52 0.16 0.05 0.02
-4.0: 1.00 0.52 0.14 0.05 0.01
-3.8: 0.94 0.50 0.12 0.04 0.01
-3.6: 0.84 0.44 0.10 0.05 0.02
-3.4: 0.93 0.49 0.09 0.06 0.02
-3.2: 0.83 0.44 0.06 0.07 0.03
-3.0: 0.93 0.48 0.07 0.08 0.06
-2.8: 1.08 0.58 0.07 0.07 0.07
-2.6: 0.99 0.56 0.05 0.06 0.07
-2.4: 0.99 0.51 0.04 0.07 0.13
-2.2: 0.97 0.50 0.04 0.11 0.09
-2.0: 0.92 0.46 0.03 0.18 0.04
-1.8: 0.84 0.40 0.02 0.22 0.03
-1.6: 0.82 0.38 0.02 0.23 0.03
-1.4: 0.54 0.20 0.02 0.17 0.05
-1.2: 0.73 0.18 0.03 0.35 0.06
-1.0: 0.88 0.22 0.03 0.41 0.09
-0.8: 0.58 0.13 0.02 0.31 0.03
-0.6: 0.41 0.09 0.02 0.25 0.00
-0.4: 0.10 0.02 0.01 0.06 0.00
-0.2: 0.23 0.05 0.02 0.13 0.00
0.0: 0.19 0.04 0.02 0.11 0.00
0.2: 0.01 0.00 0.00 0.01 0.00
1.8: 0.08 0.01 0.05 0.00 0.00
2.0: 0.34 0.05 0.22 0.00 0.00
2.2: 0.51 0.08 0.34 0.00 0.00
2.4: 0.42 0.07 0.27 0.00 0.00
2.6: 0.58 0.09 0.38 0.00 0.00
2.8: 0.74 0.12 0.48 0.01 0.00
3.0: 0.74 0.12 0.47 0.01 0.00
3.2: 0.73 0.13 0.46 0.01 0.00
3.4: 0.36 0.06 0.23 0.00 0.00
3.6: 0.52 0.09 0.33 0.00 0.00
3.8: 0.64 0.11 0.38 0.00 0.00
4.0: 0.43 0.08 0.25 0.00 0.00
4.2: 0.38 0.07 0.21 0.00 0.00
4.4: 0.40 0.08 0.19 0.00 0.01
4.6: 0.46 0.10 0.22 0.00 0.01
4.8: 0.60 0.13 0.30 0.00 0.01
5.0: 0.76 0.18 0.38 0.00 0.01
5.2: 0.89 0.22 0.45 0.00 0.01
5.4: 0.71 0.18 0.32 0.00 0.01
5.6: 0.25 0.06 0.09 0.00 0.00
5.8: 0.14 0.03 0.02 0.00 0.00
6.0: 0.09 0.02 0.01 0.00 0.00

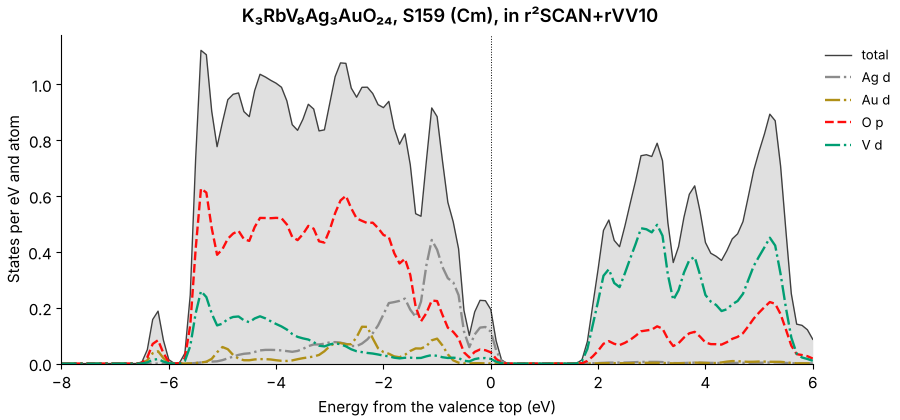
Density of states of S159, smeared by 0.1 eV. The gap on the k-mesh is 1.86 eV. The valence top has most weight on Ag d, and the conduction bottom on V d. No bands along a path were calculated for this cell of 40 atoms.

S34, an ordered state, has 40 atoms in the cell that was calculated.
Its relaxation, from the learned potential's structure, with the volume in Å³/atom, the pressure in GPa, the largest force in eV/Å and the energy in meV/atom above the last step's:
15.403 -0.96 0.458 +2.01
15.117 -0.49 0.462 +1.71
15.033 -0.04 0.259 +0.62
15.183 +0.08 0.252 +0.74
15.195 -0.01 0.117 +0.25
15.151 -0.20 0.187 +0.31
15.156 +0.02 0.064 +0.04
15.139 -0.09 0.146 +0.38
15.178 -0.03 0.069 +0.06
15.195 -0.29 0.106 +0.60
15.162 -0.04 0.090 +0.36
15.095 +0.31 0.188 +0.47
15.146 +0.03 0.044 +0.14
15.126 +0.07 0.047 +0.07
15.089 +0.16 0.134 +0.12
15.144 +0.08 0.151 +0.02
15.185 -0.23 0.072 +0.17
15.149 -0.08 0.048 +0.07
15.122 +0.04 0.041 +0.02
15.137 +0.02 0.021 0.00
Relaxed:
P1; a 7.157, b 8.300, c 11.043, α 71.4, β 84.0, γ 77.0
K 0.546 0.444 0.876
K 0.429 0.043 0.668
K 0.923 0.061 0.666
Rb 0.049 0.466 0.833
V 0.605 0.488 0.427
V 0.773 0.720 0.529
V 0.697 0.772 0.986
V 0.868 0.044 0.038
V 0.110 0.467 0.452
V 0.286 0.717 0.533
V 0.196 0.766 0.991
V 0.368 0.046 0.037
Ag 0.450 0.352 0.199
Ag 0.208 0.075 0.328
Ag 0.953 0.410 0.177
Au 0.781 0.059 0.322
O 0.929 0.800 0.038
O 0.631 0.972 0.066
O 0.309 0.172 0.136
O 0.194 0.840 0.836
O 0.362 0.176 0.891
O 0.243 0.550 0.034
O 0.844 0.553 0.432
O 0.541 0.716 0.463
O 0.330 0.610 0.680
O 0.147 0.383 0.329
O 0.220 0.931 0.522
O 0.133 0.307 0.585
O 0.433 0.801 0.030
O 0.133 0.969 0.065
O 0.817 0.176 0.136
O 0.705 0.862 0.832
O 0.857 0.174 0.893
O 0.757 0.558 0.012
O 0.331 0.560 0.425
O 0.042 0.680 0.515
O 0.735 0.628 0.679
O 0.642 0.449 0.286
O 0.735 0.941 0.507
O 0.628 0.307 0.543
K has 6 or 7 O at 2.61–2.97 Å; Rb has 6 O at 2.72–3.06 Å; V has 5 O at 1.61–2.07 Å, not counting any longer bonds; Ag has 3 or 4 O at 2.10–2.53 Å; Au has 2 O at 1.99 Å.
By those neighbours, the K polyhedra share corners and faces with one another and form chains; no two Rb share an anion; the V polyhedra share corners and edges with one another and form chains; the Ag polyhedra share corners and edges with one another and form chains; no two Au share an anion. All the bonds between cations and anions together form a three-dimensional network.

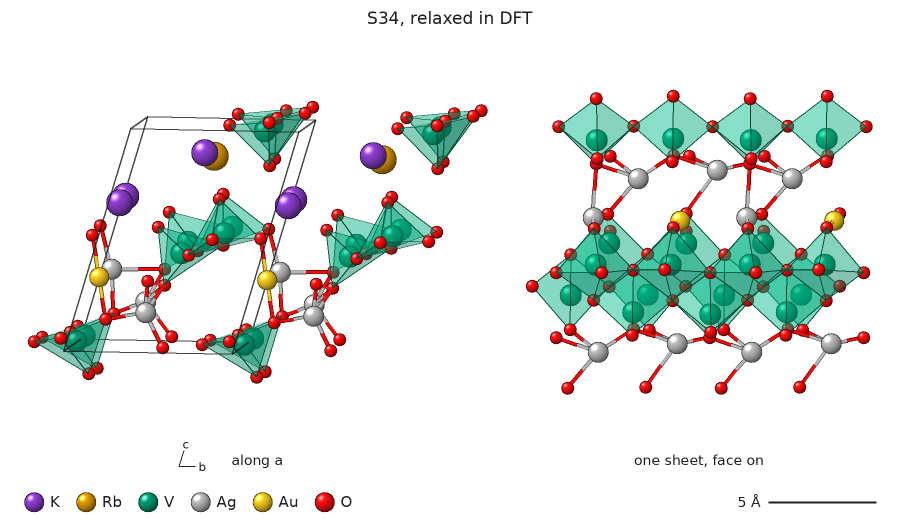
S34, relaxed in DFT, seen along a (left) and as one sheet, face on (right), with its conventional cell outlined. Polyhedra are drawn round V, and the bonds of K and Rb are left out.

Volume 15.14 Å³/atom. Energy +10.6 meV/atom above DFT's lowest, where the learned potential had +5.0 above its own lowest of these.
On the final k-mesh, 4×3×3, the largest force is 0.029 eV/Å.
The gap is 2.04 eV, and the smallest direct one 2.05 eV.
The valence top lies at k = (0.500, -0.333, 0.333) in the calculated cell's axes, and is 54% Ag d, 28% O p, 11% V d and 3% Au d. Its inverse masses along x, y and z are 0.17, 0.06 and 0.01 per electron mass.
The conduction bottom lies at k = (0.000, 0.000, 0.333) in the calculated cell's axes, and is 84% V d and 10% O p. Its inverse masses along x, y and z are 0.26, 0.15 and 0.03 per electron mass.
The relaxation and the bands in r²SCAN+rVV10 took 12133 s on 60 CPU cores (Intel(R) Xeon(R) Processor).
In our DFT code, on that code's own k-mesh, r²SCAN without rVV10 gives a gap of 2.05 eV and the hybrid with 23.8% exact exchange 3.94 eV. That share is 1/ε∞, with ε∞ = 4.21 from r²SCAN's linear response for F1-1, since this one's own ε∞ wasn't calculated. Adding the shift gives 3.93 eV.
The density of states per eV and atom, smeared by 0.1 eV, against the energy in eV from the valence top. An orbital's share counts only what lies in the atoms' spheres. Energies with no states are left out. Columns: total, O p, V d, Ag d, Au d.
-6.4: 0.04 0.02 0.00 0.00 0.01
-6.2: 0.21 0.10 0.02 0.00 0.04
-6.0: 0.34 0.18 0.05 0.00 0.00
-5.8: 0.28 0.15 0.05 0.00 0.00
-5.6: 0.38 0.21 0.06 0.00 0.00
-5.4: 0.43 0.22 0.07 0.02 0.01
-5.2: 0.57 0.28 0.09 0.02 0.02
-5.0: 0.47 0.23 0.07 0.02 0.03
-4.8: 0.49 0.23 0.08 0.03 0.01
-4.6: 0.78 0.37 0.14 0.03 0.02
-4.4: 0.85 0.41 0.14 0.04 0.02
-4.2: 0.84 0.41 0.13 0.05 0.02
-4.0: 0.92 0.45 0.14 0.06 0.02
-3.8: 0.89 0.44 0.14 0.06 0.01
-3.6: 0.93 0.48 0.15 0.05 0.01
-3.4: 1.05 0.57 0.17 0.04 0.01
-3.2: 1.05 0.58 0.15 0.05 0.01
-3.0: 1.05 0.57 0.12 0.07 0.02
-2.8: 0.88 0.44 0.08 0.09 0.05
-2.6: 0.92 0.43 0.06 0.12 0.08
-2.4: 0.92 0.43 0.05 0.14 0.09
-2.2: 1.06 0.52 0.05 0.17 0.07
-2.0: 1.08 0.53 0.04 0.19 0.08
-1.8: 0.95 0.46 0.03 0.19 0.07
-1.6: 1.00 0.50 0.02 0.22 0.05
-1.4: 0.96 0.44 0.02 0.27 0.04
-1.2: 0.91 0.37 0.02 0.30 0.06
-1.0: 0.78 0.31 0.02 0.23 0.08
-0.8: 0.51 0.18 0.02 0.15 0.07
-0.6: 0.48 0.15 0.02 0.19 0.03
-0.4: 0.35 0.10 0.02 0.15 0.02
-0.2: 0.26 0.07 0.02 0.12 0.01
0.0: 0.34 0.08 0.03 0.16 0.01
0.2: 0.02 0.01 0.00 0.01 0.00
2.0: 0.12 0.01 0.09 0.00 0.00
2.2: 0.35 0.05 0.24 0.00 0.00
2.4: 0.60 0.09 0.42 0.00 0.00
2.6: 0.46 0.07 0.31 0.00 0.00
2.8: 0.52 0.08 0.35 0.01 0.00
3.0: 0.69 0.11 0.46 0.01 0.00
3.2: 0.75 0.12 0.50 0.00 0.00
3.4: 0.65 0.11 0.42 0.00 0.00
3.6: 0.71 0.14 0.43 0.00 0.00
3.8: 0.69 0.14 0.42 0.00 0.00
4.0: 0.43 0.08 0.25 0.00 0.00
4.2: 0.28 0.05 0.15 0.00 0.00
4.4: 0.18 0.03 0.09 0.00 0.00
4.6: 0.26 0.05 0.11 0.00 0.00
4.8: 0.66 0.13 0.30 0.01 0.01
5.0: 0.74 0.15 0.36 0.00 0.01
5.2: 0.70 0.15 0.35 0.00 0.01
5.4: 0.68 0.16 0.35 0.00 0.00
5.6: 0.55 0.13 0.28 0.00 0.00
5.8: 0.45 0.12 0.22 0.00 0.00
6.0: 0.20 0.05 0.09 0.00 0.00
6.2: 0.07 0.02 0.02 0.00 0.00

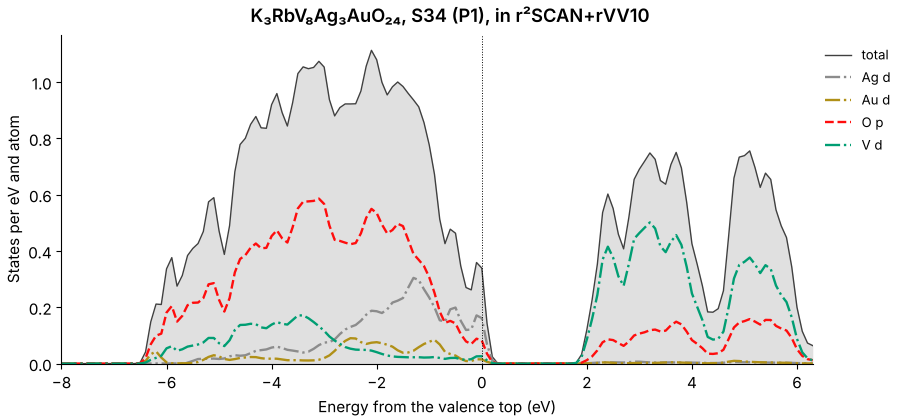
Density of states of S34, smeared by 0.1 eV. The gap on the k-mesh is 2.04 eV. The valence top has most weight on Ag d, and the conduction bottom on V d. No bands along a path were calculated for this cell of 40 atoms.

S36, an ordered state, has 40 atoms in the cell that was calculated.
Its relaxation, from the learned potential's structure, with the volume in Å³/atom, the pressure in GPa, the largest force in eV/Å and the energy in meV/atom above the last step's:
15.889 -0.96 0.337 +2.08
15.573 -0.29 0.393 +1.51
15.515 +0.07 0.141 +0.57
15.541 +0.11 0.180 +0.52
15.538 0.00 0.147 +0.12
15.493 +0.15 0.098 +0.20
15.506 +0.04 0.070 +0.05
15.497 +0.04 0.091 +0.04
15.497 -0.02 0.022 0.00
Relaxed:
P1; a 7.191, b 8.363, c 11.236, α 70.6, β 80.8, γ 77.7
K 0.474 0.401 0.161
K 0.448 0.010 0.664
K 0.943 0.038 0.656
Rb 0.040 0.482 0.850
V 0.642 0.450 0.448
V 0.808 0.692 0.533
V 0.675 0.788 0.983
V 0.840 0.066 0.029
V 0.145 0.437 0.461
V 0.317 0.696 0.531
V 0.170 0.789 0.981
V 0.345 0.067 0.024
Ag 0.579 0.380 0.774
Ag 0.212 0.063 0.323
Ag 0.969 0.417 0.181
Au 0.803 0.035 0.323
O 0.900 0.832 0.026
O 0.602 0.990 0.058
O 0.273 0.182 0.126
O 0.184 0.842 0.827
O 0.366 0.202 0.881
O 0.183 0.577 0.040
O 0.879 0.516 0.448
O 0.581 0.686 0.469
O 0.342 0.597 0.680
O 0.179 0.355 0.340
O 0.256 0.909 0.510
O 0.162 0.279 0.592
O 0.405 0.819 0.021
O 0.108 0.001 0.034
O 0.805 0.172 0.140
O 0.706 0.856 0.829
O 0.821 0.210 0.890
O 0.738 0.576 0.032
O 0.375 0.528 0.431
O 0.076 0.657 0.512
O 0.756 0.601 0.683
O 0.707 0.379 0.325
O 0.772 0.912 0.507
O 0.640 0.288 0.580
K has 6 O at 2.58–2.83 Å; Rb has 7 O at 2.77–3.31 Å; V has 5 O at 1.62–2.06 Å, not counting any longer bonds; Ag has 3 to 5 O at 2.11–2.49 Å; Au has 2 O at 1.98–1.99 Å.
By those neighbours, the K polyhedra share faces with one another and form isolated groups and chains; no two Rb share an anion; the V polyhedra share corners and edges with one another and form chains; the Ag polyhedra share corners with one another and form isolated groups; no two Au share an anion. All the bonds between cations and anions together form a three-dimensional network.

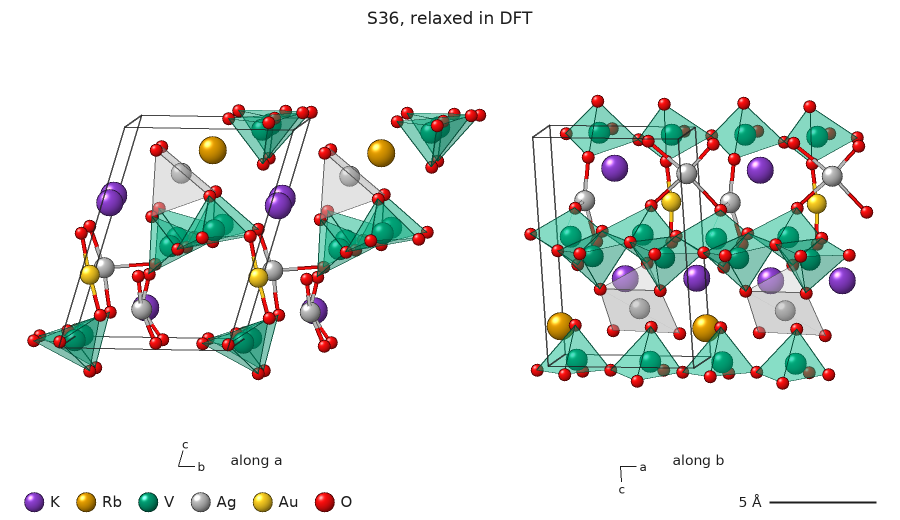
S36, relaxed in DFT, seen along a (left) and along b (right), with its conventional cell outlined. Polyhedra are drawn round V and Ag where four to nine neighbours enclose it, and the bonds of K and Rb are left out.

Volume 15.50 Å³/atom. Energy +12.1 meV/atom above DFT's lowest, where the learned potential had +5.1 above its own lowest of these.
On the final k-mesh, 4×3×2, the largest force is 0.028 eV/Å.
The gap is 1.93 eV, and direct to within 0.005 eV.
The valence top lies at k = (0.000, 0.333, 0.500) in the calculated cell's axes, and is 58% Ag d, 28% O p and 9% V d. Its inverse masses along x, y and z are 0.16, 0.04 and 0.01 per electron mass.
The conduction bottom lies at k = (0.000, 0.333, 0.000) in the calculated cell's axes, and is 84% V d and 11% O p. Its inverse masses along x, y and z are 0.15, 0.02 and 0.04 per electron mass.
The relaxation and the bands in r²SCAN+rVV10 took 5474 s on 60 CPU cores (Intel(R) Xeon(R) Processor).
In our DFT code, on that code's own k-mesh, r²SCAN without rVV10 gives a gap of 1.92 eV and the hybrid with 23.8% exact exchange 3.90 eV. That share is 1/ε∞, with ε∞ = 4.21 from r²SCAN's linear response for F1-1, since this one's own ε∞ wasn't calculated. Adding the shift gives 3.91 eV.
The density of states per eV and atom, smeared by 0.1 eV, against the energy in eV from the valence top. An orbital's share counts only what lies in the atoms' spheres. Energies with no states are left out. Columns: total, O p, V d, Ag d, Au d.
-6.6: 0.01 0.00 0.00 0.00 0.00
-6.4: 0.18 0.09 0.02 0.00 0.04
-6.2: 0.30 0.16 0.05 0.00 0.02
-6.0: 0.28 0.15 0.05 0.00 0.00
-5.8: 0.35 0.19 0.06 0.00 0.00
-5.6: 0.27 0.14 0.04 0.00 0.00
-5.4: 0.54 0.27 0.10 0.02 0.01
-5.2: 0.60 0.29 0.10 0.01 0.02
-5.0: 0.51 0.25 0.08 0.02 0.03
-4.8: 0.71 0.34 0.12 0.03 0.02
-4.6: 0.77 0.38 0.13 0.04 0.01
-4.4: 0.95 0.47 0.16 0.05 0.02
-4.2: 0.91 0.45 0.14 0.05 0.02
-4.0: 0.96 0.49 0.15 0.05 0.02
-3.8: 0.93 0.49 0.15 0.04 0.01
-3.6: 1.07 0.57 0.16 0.05 0.01
-3.4: 0.84 0.46 0.11 0.04 0.01
-3.2: 0.87 0.48 0.10 0.05 0.01
-3.0: 0.97 0.50 0.09 0.09 0.04
-2.8: 0.94 0.45 0.06 0.12 0.06
-2.6: 0.89 0.45 0.05 0.11 0.06
-2.4: 1.05 0.53 0.05 0.13 0.08
-2.2: 1.05 0.57 0.04 0.13 0.05
-2.0: 0.90 0.46 0.03 0.15 0.06
-1.8: 0.97 0.48 0.03 0.19 0.08
-1.6: 0.86 0.39 0.03 0.22 0.05
-1.4: 0.97 0.37 0.03 0.33 0.06
-1.2: 0.87 0.31 0.03 0.32 0.06
-1.0: 0.81 0.26 0.03 0.28 0.11
-0.8: 0.64 0.20 0.02 0.24 0.06
-0.6: 0.26 0.09 0.01 0.10 0.02
-0.4: 0.17 0.04 0.01 0.07 0.01
-0.2: 0.29 0.07 0.03 0.14 0.01
0.0: 0.27 0.07 0.03 0.14 0.00
0.2: 0.02 0.00 0.00 0.01 0.00
1.8: 0.05 0.00 0.03 0.00 0.00
2.0: 0.27 0.03 0.19 0.00 0.00
2.2: 0.50 0.07 0.35 0.00 0.00
2.4: 0.60 0.10 0.41 0.01 0.00
2.6: 0.41 0.06 0.28 0.00 0.00
2.8: 0.68 0.11 0.46 0.01 0.00
3.0: 0.79 0.13 0.53 0.01 0.00
3.2: 0.64 0.11 0.43 0.01 0.00
3.4: 0.63 0.12 0.39 0.00 0.00
3.6: 0.67 0.13 0.41 0.01 0.00
3.8: 0.67 0.13 0.40 0.01 0.00
4.0: 0.33 0.06 0.19 0.00 0.00
4.2: 0.17 0.03 0.07 0.00 0.00
4.4: 0.37 0.06 0.16 0.00 0.00
4.6: 0.52 0.10 0.24 0.01 0.01
4.8: 0.65 0.13 0.31 0.01 0.01
5.0: 0.66 0.14 0.32 0.00 0.01
5.2: 0.64 0.14 0.32 0.00 0.00
5.4: 0.59 0.14 0.30 0.00 0.00
5.6: 0.38 0.10 0.17 0.00 0.00
5.8: 0.40 0.11 0.18 0.00 0.00
6.0: 0.19 0.05 0.05 0.00 0.00

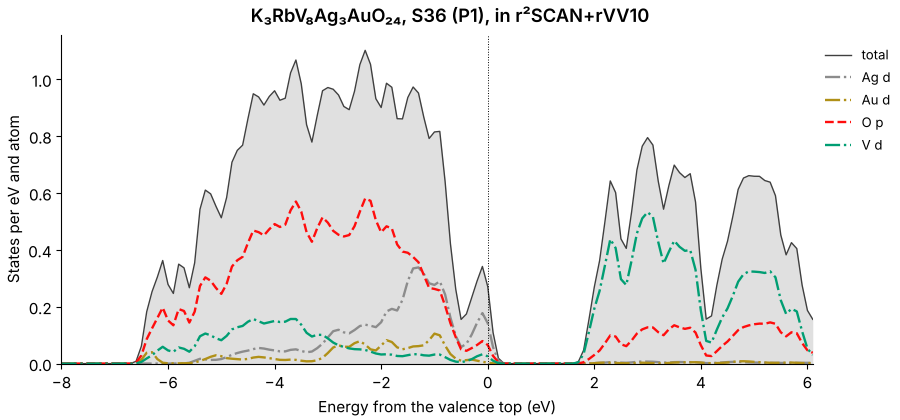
Density of states of S36, smeared by 0.1 eV. The gap on the k-mesh is 1.93 eV. The valence top has most weight on Ag d, and the conduction bottom on V d. No bands along a path were calculated for this cell of 40 atoms.

S43, an ordered state, has 40 atoms in the cell that was calculated.
Its relaxation, from the learned potential's structure, with the volume in Å³/atom, the pressure in GPa, the largest force in eV/Å and the energy in meV/atom above the last step's:
15.496 -0.96 0.444 +3.04
15.220 -0.45 0.478 +2.82
15.132 +0.13 0.165 +0.99
15.163 +0.08 0.179 +0.36
15.178 +0.07 0.134 +0.25
15.177 0.00 0.059 +0.06
15.154 +0.03 0.097 +0.09
15.178 -0.02 0.029 0.00
Relaxed:
P1; a 7.162, b 8.291, c 11.251, α 70.2, β 77.8, γ 77.8
K 0.018 0.445 0.866
K 0.430 0.057 0.667
K 0.939 0.044 0.665
Rb 0.523 0.457 0.844
V 0.652 0.475 0.442
V 0.819 0.722 0.526
V 0.649 0.771 0.986
V 0.816 0.043 0.035
V 0.152 0.476 0.442
V 0.309 0.718 0.532
V 0.151 0.766 0.990
V 0.313 0.045 0.036
Ag 0.485 0.404 0.181
Ag 0.303 0.078 0.325
Ag 0.989 0.368 0.191
Au 0.749 0.059 0.319
O 0.876 0.800 0.031
O 0.575 0.973 0.061
O 0.257 0.173 0.133
O 0.187 0.843 0.836
O 0.322 0.173 0.890
O 0.186 0.549 0.029
O 0.887 0.556 0.429
O 0.581 0.687 0.500
O 0.259 0.613 0.681
O 0.213 0.394 0.318
O 0.273 0.932 0.518
O 0.144 0.316 0.574
O 0.377 0.797 0.037
O 0.074 0.966 0.067
O 0.754 0.176 0.132
O 0.675 0.856 0.832
O 0.838 0.172 0.890
O 0.689 0.555 0.018
O 0.388 0.552 0.430
O 0.086 0.714 0.468
O 0.817 0.628 0.677
O 0.711 0.421 0.307
O 0.756 0.943 0.504
O 0.658 0.301 0.566
K has 6 or 7 O at 2.61–2.96 Å; Rb has 6 O at 2.72–2.98 Å; V has 5 O at 1.61–2.05 Å, not counting any longer bonds; Ag has 2 or 4 O at 2.09–2.52 Å (uncounted ones from 2.54); Au has 2 O at 1.99 Å.
By those neighbours, the K polyhedra share corners and faces with one another and form chains; no two Rb share an anion; the V polyhedra share corners and edges with one another and form chains; the Ag polyhedra share corners with one another and form chains; no two Au share an anion. All the bonds between cations and anions together form a three-dimensional network.

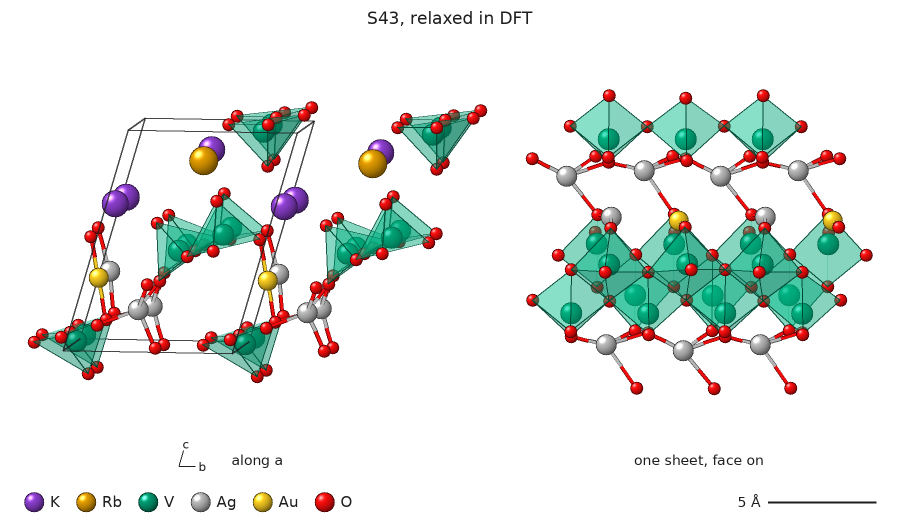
S43, relaxed in DFT, seen along a (left) and as one sheet, face on (right), with its conventional cell outlined. Polyhedra are drawn round V, and the bonds of K and Rb are left out.

Volume 15.18 Å³/atom. Energy +11.6 meV/atom above DFT's lowest, where the learned potential had +5.5 above its own lowest of these.
On the final k-mesh, 4×3×3, the largest force is 0.029 eV/Å.
The gap is 2.11 eV, and the smallest direct one 2.12 eV.
The valence top lies at k = (0.000, -0.333, 0.333) in the calculated cell's axes, and is 50% Ag d, 30% O p, 10% Au d and 4% V d. Its inverse masses along x, y and z are 0.21, 0.17 and 0.06 per electron mass.
The conduction bottom lies at k = (0.000, 0.333, 0.000) in the calculated cell's axes, and is 84% V d and 11% O p. Its inverse masses along x, y and z are 0.25, 0.08 and 0.03 per electron mass.
The relaxation and the bands in r²SCAN+rVV10 took 5346 s on 60 CPU cores (Intel(R) Xeon(R) Processor).
In our DFT code, on that code's own k-mesh, r²SCAN without rVV10 gives a gap of 2.11 eV and the hybrid with 23.8% exact exchange 3.98 eV. That share is 1/ε∞, with ε∞ = 4.21 from r²SCAN's linear response for F1-1, since this one's own ε∞ wasn't calculated. Adding the shift gives 3.99 eV.
The density of states per eV and atom, smeared by 0.1 eV, against the energy in eV from the valence top. An orbital's share counts only what lies in the atoms' spheres. Energies with no states are left out. Columns: total, O p, V d, Ag d, Au d.
-6.2: 0.15 0.07 0.01 0.00 0.03
-6.0: 0.28 0.14 0.04 0.00 0.02
-5.8: 0.34 0.19 0.06 0.00 0.00
-5.6: 0.35 0.19 0.06 0.00 0.00
-5.4: 0.41 0.21 0.06 0.01 0.00
-5.2: 0.46 0.23 0.07 0.01 0.02
-5.0: 0.57 0.28 0.09 0.02 0.03
-4.8: 0.39 0.18 0.06 0.02 0.01
-4.6: 0.72 0.34 0.13 0.03 0.02
-4.4: 0.81 0.39 0.14 0.03 0.02
-4.2: 0.85 0.41 0.14 0.04 0.02
-4.0: 0.87 0.43 0.13 0.05 0.02
-3.8: 0.93 0.46 0.14 0.06 0.02
-3.6: 0.90 0.46 0.15 0.05 0.01
-3.4: 1.04 0.56 0.17 0.04 0.01
-3.2: 1.07 0.59 0.16 0.04 0.01
-3.0: 1.06 0.59 0.13 0.06 0.01
-2.8: 0.94 0.50 0.10 0.08 0.02
-2.6: 0.84 0.40 0.06 0.11 0.05
-2.4: 0.95 0.43 0.05 0.16 0.09
-2.2: 0.96 0.46 0.05 0.15 0.07
-2.0: 1.10 0.54 0.04 0.17 0.09
-1.8: 0.98 0.50 0.03 0.16 0.07
-1.6: 0.95 0.48 0.02 0.20 0.05
-1.4: 0.98 0.49 0.02 0.23 0.04
-1.2: 1.01 0.40 0.02 0.35 0.05
-1.0: 0.79 0.30 0.02 0.27 0.07
-0.8: 0.63 0.23 0.02 0.18 0.09
-0.6: 0.34 0.11 0.01 0.10 0.05
-0.4: 0.47 0.14 0.02 0.20 0.03
-0.2: 0.50 0.14 0.03 0.23 0.02
0.0: 0.34 0.08 0.02 0.16 0.02
0.2: 0.02 0.01 0.00 0.01 0.00
2.0: 0.05 0.00 0.04 0.00 0.00
2.2: 0.25 0.03 0.17 0.00 0.00
2.4: 0.58 0.08 0.40 0.00 0.00
2.6: 0.53 0.08 0.36 0.00 0.00
2.8: 0.41 0.06 0.28 0.00 0.00
3.0: 0.63 0.10 0.42 0.01 0.00
3.2: 0.77 0.12 0.52 0.01 0.00
3.4: 0.68 0.11 0.45 0.00 0.00
3.6: 0.63 0.12 0.39 0.00 0.00
3.8: 0.82 0.16 0.51 0.00 0.00
4.0: 0.57 0.11 0.35 0.00 0.00
4.2: 0.31 0.06 0.17 0.00 0.00
4.4: 0.15 0.03 0.07 0.00 0.00
4.6: 0.17 0.03 0.07 0.00 0.00
4.8: 0.52 0.10 0.23 0.01 0.01
5.0: 0.69 0.14 0.33 0.01 0.01
5.2: 0.74 0.16 0.37 0.00 0.01
5.4: 0.72 0.16 0.37 0.00 0.00
5.6: 0.63 0.15 0.32 0.00 0.00
5.8: 0.49 0.13 0.24 0.00 0.00
6.0: 0.28 0.07 0.13 0.00 0.00
6.2: 0.10 0.02 0.03 0.00 0.00
6.4: 0.09 0.02 0.01 0.00 0.00

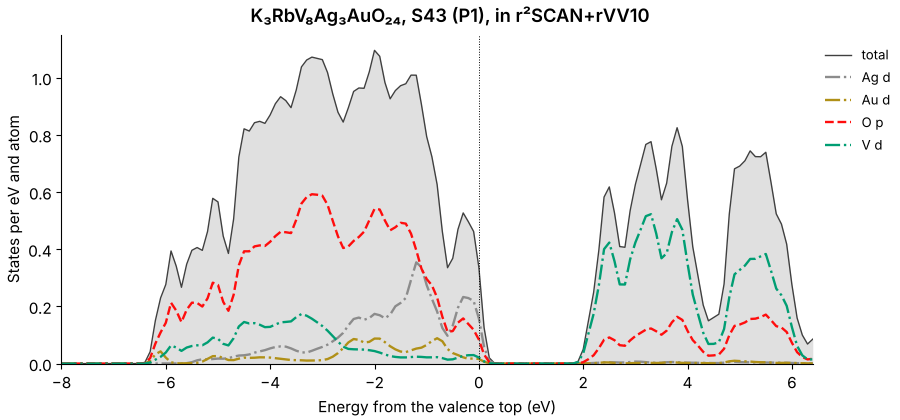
Density of states of S43, smeared by 0.1 eV. The gap on the k-mesh is 2.11 eV. The valence top has most weight on Ag d, and the conduction bottom on V d. No bands along a path were calculated for this cell of 40 atoms.

S46, an ordered state, has 40 atoms in the cell that was calculated.
Relaxed:
P1; a 7.253, b 7.643, c 11.121, α 87.9, β 89.4, γ 90.0
K 0.015 0.556 0.170
K 0.512 0.924 0.646
K 0.265 0.071 0.336
Rb 0.721 0.441 0.846
V 0.512 0.345 0.553
V 0.276 0.870 0.947
V 0.527 0.133 0.067
V 0.757 0.633 0.447
V 0.015 0.352 0.556
V 0.775 0.885 0.931
V 0.024 0.158 0.048
V 0.263 0.639 0.447
Ag 0.787 0.088 0.344
Ag 0.519 0.618 0.159
Ag 0.999 0.885 0.644
Au 0.160 0.567 0.756
O 0.772 0.116 0.000
O 0.766 0.429 0.562
O 0.481 0.274 0.691
O 0.550 0.174 0.470
O 0.784 0.839 0.483
O 0.261 0.799 0.801
O 0.755 0.707 0.017
O 0.027 0.940 0.956
O 0.514 0.347 0.067
O 0.507 0.598 0.501
O 0.725 0.618 0.302
O 0.047 0.352 0.985
O 0.273 0.076 0.051
O 0.264 0.389 0.502
O 0.057 0.338 0.706
O 0.986 0.154 0.507
O 0.228 0.828 0.513
O 0.788 0.831 0.788
O 0.517 0.957 0.935
O 0.290 0.697 0.035
O 0.988 0.183 0.195
O 0.011 0.559 0.448
O 0.294 0.685 0.303
O 0.565 0.052 0.203
K has 7 O at 2.61–3.10 Å (uncounted ones from 3.17); Rb has 8 O at 2.80–3.18 Å; V has 5 O at 1.62–2.03 Å, not counting any longer bonds; Ag has 5 O at 2.19–2.66 Å; Au has 2 O at 2.00 Å.
By those neighbours, the K polyhedra share corners and edges with one another and form chains; no two Rb share an anion; the V polyhedra share corners and edges with one another and form chains; the Ag polyhedra share edges with one another and form isolated groups; no two Au share an anion. All the bonds between cations and anions together form a three-dimensional network.
Volume 15.40 Å³/atom. Energy +15.3 meV/atom above DFT's lowest, where the learned potential had +5.6 above its own lowest of these.
On the final k-mesh, 3×3×2, the largest force is 0.038 eV/Å.
The gap is 1.86 eV, and direct.
The valence top lies at k = (0.000, 0.000, 0.000) in the calculated cell's axes, and is 59% Ag d, 27% O p and 9% V d. Its inverse masses along x, y and z are 0.18, 0.27 and 0.16 per electron mass.
The conduction bottom lies at k = (0.000, 0.000, 0.000) in the calculated cell's axes, and is 83% V d and 12% O p. Its inverse masses along x, y and z are -0.02, 0.16 and 0.09 per electron mass.
The relaxation and the bands in r²SCAN+rVV10 took 2412 s on 60 CPU cores (AMD EPYC).
In our DFT code, on that code's own k-mesh, r²SCAN without rVV10 gives a gap of 1.86 eV and the hybrid with 23.8% exact exchange 3.86 eV. That share is 1/ε∞, with ε∞ = 4.21 from r²SCAN's linear response for F1-1, since this one's own ε∞ wasn't calculated. Adding the shift gives 3.86 eV.

S51, an ordered state, has 40 atoms in the cell that was calculated.
Relaxed:
P1; a 6.913, b 6.914, c 14.646, α 96.1, β 94.1, γ 116.6
K 0.121 0.094 0.337
K 0.072 0.538 0.173
K 0.630 0.253 0.844
Rb 0.116 0.773 0.814
V 0.667 0.773 0.934
V 0.032 0.019 0.097
V 0.366 0.011 0.578
V 0.638 0.132 0.417
V 0.160 0.289 0.935
V 0.537 0.518 0.097
V 0.901 0.482 0.586
V 0.132 0.631 0.416
Ag 0.561 0.036 0.178
Ag 0.349 0.441 0.723
Ag 0.611 0.588 0.332
Au 0.639 0.813 0.654
O 0.476 0.980 0.683
O 0.718 0.954 0.376
O 0.356 0.931 0.445
O 0.634 0.225 0.549
O 0.526 0.908 0.928
O 0.241 0.291 0.069
O 0.556 0.230 0.333
O 0.204 0.208 0.830
O 0.236 0.149 0.603
O 0.198 0.947 0.153
O 0.505 0.678 0.181
O 0.456 0.506 0.966
O 0.016 0.418 0.671
O 0.269 0.523 0.361
O 0.921 0.378 0.459
O 0.147 0.717 0.550
O 0.024 0.428 0.925
O 0.788 0.740 0.055
O 0.971 0.666 0.338
O 0.668 0.656 0.828
O 0.800 0.642 0.636
O 0.649 0.375 0.139
O 0.920 0.113 0.175
O 0.961 0.006 0.959
K has 6 or 7 O at 2.57–3.04 Å; Rb has 8 O at 2.77–3.16 Å; V has 5 O at 1.61–2.03 Å, not counting any longer bonds; Ag has 4 or 5 O at 2.28–2.52 Å; Au has 2 O at 1.96–1.98 Å.
By those neighbours, the K polyhedra share edges with one another and form isolated groups and chains; no two Rb share an anion; the V polyhedra share corners and edges with one another and form chains; the Ag polyhedra share corners with one another and form isolated groups and chains; no two Au share an anion. All the bonds between cations and anions together form a three-dimensional network.
Volume 15.42 Å³/atom. Energy +14.6 meV/atom above DFT's lowest, where the learned potential had +5.7 above its own lowest of these.
On the final k-mesh, 4×4×2, the largest force is 0.026 eV/Å.
The gap is 1.48 eV, and the smallest direct one 1.64 eV.
The valence top lies at k = (0.000, 0.000, 0.500) in the calculated cell's axes, and is 61% Ag d, 25% O p and 11% V d. Its inverse masses along x, y and z are 0.46, 0.29 and 0.01 per electron mass.
The conduction bottom lies at k = (0.500, 0.500, 0.500) in the calculated cell's axes, and is 85% V d and 10% O p. Its inverse masses along x, y and z are 0.24, 0.05 and 0.02 per electron mass.
The relaxation and the bands in r²SCAN+rVV10 took 6062 s on 60 CPU cores (Intel(R) Xeon(R) Processor).
In our DFT code, on that code's own k-mesh, r²SCAN without rVV10 gives a gap of 1.48 eV and the hybrid with 23.8% exact exchange 3.42 eV. That share is 1/ε∞, with ε∞ = 4.21 from r²SCAN's linear response for F1-1, since this one's own ε∞ wasn't calculated. Adding the shift gives 3.42 eV.

S69, an ordered state of polymorph S34, has 40 atoms in the cell that was calculated.
Its relaxation, from the learned potential's structure, with the volume in Å³/atom, the pressure in GPa, the largest force in eV/Å and the energy in meV/atom above the last step's:
15.521 -0.96 0.442 +2.10
15.220 -0.45 0.431 +1.58
15.155 -0.04 0.227 +0.61
15.266 +0.19 0.224 +0.54
15.286 -0.03 0.061 +0.07
15.243 -0.12 0.062 +0.07
15.242 -0.01 0.031 0.00
Relaxed:
P1; a 7.167, b 8.253, c 11.155, α 71.8, β 83.9, γ 76.8
K 0.545 0.451 0.870
K 0.044 0.470 0.838
K 0.924 0.059 0.666
Rb 0.427 0.047 0.672
V 0.607 0.488 0.422
V 0.776 0.716 0.528
V 0.700 0.770 0.984
V 0.868 0.044 0.040
V 0.108 0.468 0.445
V 0.283 0.710 0.535
V 0.195 0.764 0.991
V 0.366 0.047 0.038
Ag 0.452 0.350 0.197
Ag 0.203 0.068 0.334
Ag 0.954 0.406 0.175
Au 0.781 0.055 0.324
O 0.929 0.799 0.040
O 0.630 0.976 0.062
O 0.308 0.162 0.144
O 0.186 0.832 0.838
O 0.349 0.189 0.899
O 0.244 0.546 0.034
O 0.842 0.559 0.423
O 0.540 0.709 0.470
O 0.313 0.597 0.681
O 0.148 0.382 0.324
O 0.217 0.924 0.526
O 0.121 0.311 0.577
O 0.434 0.804 0.021
O 0.133 0.966 0.065
O 0.817 0.172 0.141
O 0.719 0.858 0.833
O 0.861 0.179 0.898
O 0.763 0.555 0.009
O 0.334 0.554 0.424
O 0.042 0.684 0.502
O 0.753 0.620 0.677
O 0.642 0.452 0.281
O 0.736 0.938 0.507
O 0.640 0.305 0.535
K has 6 or 7 O at 2.62–3.03 Å; Rb has 7 O at 2.75–3.05 Å; V has 5 O at 1.61–2.07 Å, not counting any longer bonds; Ag has 3 or 4 O at 2.10–2.50 Å; Au has 2 O at 1.99 Å.
By those neighbours, the K polyhedra share corners and faces with one another and form chains; no two Rb share an anion; the V polyhedra share corners and edges with one another and form chains; the Ag polyhedra share corners and edges with one another and form chains; no two Au share an anion. All the bonds between cations and anions together form a three-dimensional network.

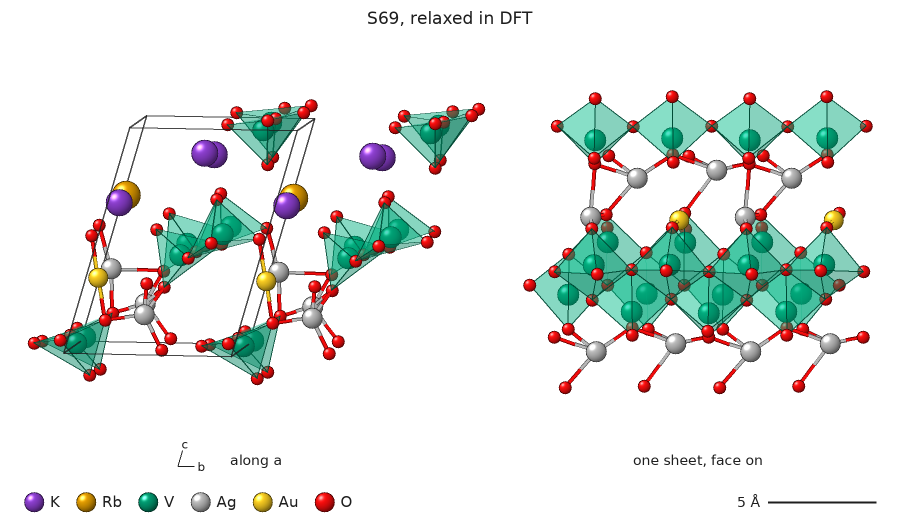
S69, relaxed in DFT, seen along a (left) and as one sheet, face on (right), with its conventional cell outlined. Polyhedra are drawn round V, and the bonds of K and Rb are left out.

Volume 15.24 Å³/atom. Energy +11.7 meV/atom above DFT's lowest, where the learned potential had +6.1 above its own lowest of these.
On the final k-mesh, 4×3×2, the largest force is 0.031 eV/Å.
The gap is 2.00 eV, and the smallest direct one 2.02 eV.
The valence top lies at k = (0.500, 0.333, 0.000) in the calculated cell's axes, and is 54% Ag d, 27% O p, 12% V d and 4% Au d. Its inverse masses along x, y and z are 0.22, 0.03 and 0.01 per electron mass.
The conduction bottom lies at k = (0.000, 0.000, 0.500) in the calculated cell's axes, and is 84% V d and 10% O p. Its inverse masses along x, y and z are 0.25, 0.17 and 0.04 per electron mass.
The relaxation and the bands in r²SCAN+rVV10 took 3476 s on 60 CPU cores (Intel(R) Xeon(R) Processor).
In our DFT code, on that code's own k-mesh, r²SCAN without rVV10 gives a gap of 2.02 eV and the hybrid with 23.8% exact exchange 3.92 eV. That share is 1/ε∞, with ε∞ = 4.21 from r²SCAN's linear response for F1-1, since this one's own ε∞ wasn't calculated. Adding the shift gives 3.91 eV.
The density of states per eV and atom, smeared by 0.1 eV, against the energy in eV from the valence top. An orbital's share counts only what lies in the atoms' spheres. Energies with no states are left out. Columns: total, O p, V d, Ag d, Au d.
-6.4: 0.08 0.04 0.01 0.00 0.02
-6.2: 0.21 0.10 0.02 0.00 0.04
-6.0: 0.39 0.21 0.06 0.00 0.00
-5.8: 0.26 0.14 0.04 0.00 0.00
-5.6: 0.37 0.20 0.06 0.00 0.00
-5.4: 0.42 0.21 0.07 0.02 0.01
-5.2: 0.61 0.30 0.10 0.02 0.03
-5.0: 0.43 0.20 0.07 0.02 0.02
-4.8: 0.50 0.24 0.09 0.02 0.01
-4.6: 0.77 0.37 0.14 0.03 0.02
-4.4: 0.86 0.42 0.14 0.04 0.02
-4.2: 0.85 0.42 0.13 0.05 0.02
-4.0: 0.93 0.46 0.14 0.06 0.02
-3.8: 0.90 0.45 0.15 0.05 0.01
-3.6: 0.96 0.51 0.16 0.04 0.01
-3.4: 1.05 0.57 0.17 0.04 0.01
-3.2: 1.06 0.58 0.14 0.05 0.01
-3.0: 1.04 0.56 0.11 0.07 0.02
-2.8: 0.90 0.45 0.08 0.09 0.05
-2.6: 0.90 0.42 0.06 0.11 0.08
-2.4: 0.89 0.42 0.05 0.13 0.09
-2.2: 1.03 0.52 0.05 0.15 0.06
-2.0: 1.08 0.53 0.04 0.19 0.08
-1.8: 0.98 0.47 0.03 0.20 0.07
-1.6: 1.00 0.50 0.02 0.22 0.05
-1.4: 0.97 0.43 0.02 0.28 0.04
-1.2: 0.91 0.36 0.02 0.30 0.07
-1.0: 0.74 0.28 0.02 0.24 0.08
-0.8: 0.47 0.16 0.02 0.15 0.06
-0.6: 0.48 0.15 0.02 0.20 0.03
-0.4: 0.35 0.10 0.02 0.16 0.02
-0.2: 0.27 0.07 0.02 0.12 0.01
0.0: 0.34 0.08 0.03 0.16 0.01
0.2: 0.02 0.01 0.00 0.01 0.00
1.8: 0.01 0.00 0.01 0.00 0.00
2.0: 0.15 0.02 0.11 0.00 0.00
2.2: 0.40 0.05 0.27 0.00 0.00
2.4: 0.62 0.09 0.43 0.00 0.00
2.6: 0.41 0.06 0.27 0.00 0.00
2.8: 0.56 0.08 0.38 0.01 0.00
3.0: 0.71 0.11 0.48 0.01 0.00
3.2: 0.76 0.12 0.51 0.00 0.00
3.4: 0.61 0.11 0.39 0.00 0.00
3.6: 0.75 0.15 0.46 0.00 0.00
3.8: 0.65 0.13 0.39 0.00 0.00
4.0: 0.42 0.08 0.25 0.00 0.00
4.2: 0.24 0.05 0.13 0.00 0.00
4.4: 0.18 0.03 0.08 0.00 0.00
4.6: 0.29 0.05 0.13 0.00 0.00
4.8: 0.68 0.13 0.32 0.01 0.01
5.0: 0.73 0.15 0.35 0.00 0.01
5.2: 0.72 0.16 0.36 0.00 0.01
5.4: 0.68 0.16 0.35 0.00 0.00
5.6: 0.52 0.13 0.26 0.00 0.00
5.8: 0.43 0.11 0.20 0.00 0.00
6.0: 0.16 0.04 0.07 0.00 0.00
6.2: 0.07 0.02 0.02 0.00 0.00

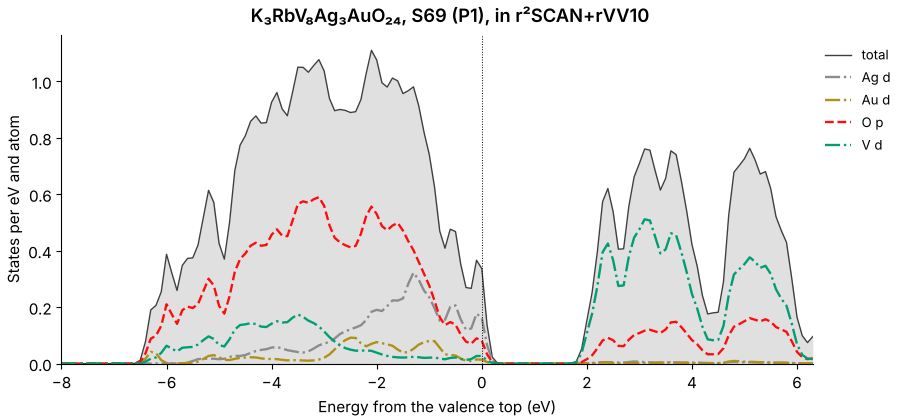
Density of states of S69, smeared by 0.1 eV. The gap on the k-mesh is 2.00 eV. The valence top has most weight on Ag d, and the conduction bottom on V d. No bands along a path were calculated for this cell of 40 atoms.

S722, an ordered state, has 40 atoms in the cell that was calculated.
Relaxed:
P1; a 8.985, b 9.227, c 9.429, α 109.1, β 114.5, γ 102.5
K 0.790 0.853 0.879
K 0.156 0.899 0.345
K 0.641 0.130 0.543
Rb 0.294 0.355 0.886
V 0.515 0.679 0.417
V 0.450 0.797 0.989
V 0.951 0.355 0.027
V 0.972 0.183 0.415
V 0.532 0.091 0.871
V 0.405 0.392 0.547
V 0.960 0.919 0.614
V 0.016 0.606 0.847
Ag 0.112 0.578 0.514
Ag 0.301 0.111 0.111
Ag 0.712 0.433 0.337
Au 0.760 0.596 0.114
O 0.475 0.940 0.164
O 0.948 0.506 0.191
O 0.990 0.080 0.550
O 0.471 0.587 0.544
O 0.513 0.539 0.252
O 0.222 0.644 0.846
O 0.734 0.853 0.564
O 0.923 0.053 0.221
O 0.122 0.314 0.117
O 0.820 0.259 0.405
O 0.371 0.755 0.344
O 0.585 0.696 0.036
O 0.550 0.413 0.735
O 0.092 0.004 0.829
O 0.965 0.416 0.870
O 0.491 0.887 0.862
O 0.384 0.074 0.686
O 0.189 0.357 0.532
O 0.752 0.166 0.901
O 0.853 0.585 0.665
O 0.006 0.769 0.510
O 0.048 0.766 0.013
O 0.521 0.216 0.034
O 0.388 0.227 0.390
K has 6 to 9 O at 2.57–3.16 Å (uncounted ones from 3.18); Rb has 11 O at 2.78–3.22 Å; V has 4 O at 1.61–1.83 Å; Ag has 3 or 4 O at 2.18–2.54 Å; Au has 2 O at 2.00–2.02 Å.
By those neighbours, the K polyhedra share edges and faces with one another and form chains; no two Rb share an anion; the V polyhedra share corners with one another and form chains; the Ag polyhedra share corners with one another and form isolated groups; no two Au share an anion. All the bonds between cations and anions together form a three-dimensional network.
Volume 15.33 Å³/atom. Energy +22.5 meV/atom above DFT's lowest, where the learned potential had +16.2 above its own lowest of these.
On the final k-mesh, 3×3×3, the largest force is 0.028 eV/Å.
The gap is 2.04 eV, and the smallest direct one 2.07 eV.
The valence top lies at k = (-0.333, 0.000, 0.333) in the calculated cell's axes, and is 56% Ag d, 30% O p and 8% V d. Its inverse masses along x, y and z are 0.10, 0.13 and 0.08 per electron mass.
The conduction bottom lies at k = (0.000, 0.000, 0.000) in the calculated cell's axes, and is 81% V d and 14% O p. Its inverse masses along x, y and z are 0.23, 0.24 and 0.10 per electron mass.
The relaxation and the bands in r²SCAN+rVV10 took 95.27 CPU core-hours.
In our DFT code, on that code's own k-mesh, r²SCAN without rVV10 gives a gap of 2.04 eV and the hybrid with 23.8% exact exchange 4.01 eV. That share is 1/ε∞, with ε∞ = 4.21 from r²SCAN's linear response for F1-1, since this one's own ε∞ wasn't calculated. Adding the shift gives 4.01 eV.

S731, an ordered state, has 40 atoms in the cell that was calculated.
Relaxed:
P1; a 9.141, b 9.294, c 9.395, α 108.2, β 104.3, γ 115.5
K 0.957 0.339 0.656
K 0.423 0.305 0.091
K 0.050 0.673 0.361
Rb 0.929 0.071 0.873
V 0.195 0.395 0.421
V 0.306 0.214 0.668
V 0.207 0.838 0.860
V 0.315 0.646 0.083
V 0.725 0.354 0.895
V 0.744 0.175 0.163
V 0.735 0.792 0.334
V 0.767 0.593 0.576
Ag 0.496 0.896 0.571
Ag 0.647 0.696 0.922
Ag 0.424 0.080 0.360
Au 0.038 0.912 0.148
O 0.244 0.309 0.274
O 0.297 0.044 0.528
O 0.303 0.618 0.500
O 0.250 0.343 0.586
O 0.164 0.133 0.740
O 0.957 0.310 0.348
O 0.537 0.679 0.143
O 0.366 0.979 0.836
O 0.271 0.702 0.917
O 0.170 0.431 0.008
O 0.166 0.959 0.006
O 0.306 0.765 0.248
O 0.700 0.181 0.744
O 0.719 0.990 0.036
O 0.901 0.539 0.931
O 0.760 0.331 0.082
O 0.574 0.120 0.211
O 0.532 0.372 0.840
O 0.006 0.688 0.665
O 0.916 0.875 0.295
O 0.723 0.621 0.389
O 0.663 0.380 0.531
O 0.745 0.952 0.481
O 0.707 0.697 0.703
K has 8 to 10 O at 2.66–3.06 Å; Rb has 6 O at 2.68–2.96 Å; V has 4 O at 1.61–1.83 Å; Ag has 3 or 4 O at 2.15–2.53 Å; Au has 2 O at 2.00–2.01 Å.
By those neighbours, the K polyhedra share corners and edges with one another and form chains; no two Rb share an anion; the V polyhedra share corners with one another and form chains; no two Ag share an anion; no two Au share an anion. All the bonds between cations and anions together form a three-dimensional network.
Volume 15.34 Å³/atom. Energy +20.1 meV/atom above DFT's lowest, where the learned potential had +16.3 above its own lowest of these.
On the final k-mesh, 3×3×3, the largest force is 0.033 eV/Å.
The gap is 1.79 eV, and the smallest direct one 1.81 eV.
The valence top lies at k = (0.000, -0.333, 0.333) in the calculated cell's axes, and is 56% Ag d, 26% O p, 10% V d and 4% Au d. Its inverse masses along x, y and z are 0.12, 0.10 and 0.18 per electron mass.
The conduction bottom lies at k = (0.000, 0.000, 0.000) in the calculated cell's axes, and is 80% V d and 13% O p. Its inverse masses along x, y and z are 0.13, 0.15 and 0.15 per electron mass.
The relaxation and the bands in r²SCAN+rVV10 took 96.35 CPU core-hours.
In our DFT code, on that code's own k-mesh, r²SCAN without rVV10 gives a gap of 1.80 eV and the hybrid with 23.8% exact exchange 3.72 eV. That share is 1/ε∞, with ε∞ = 4.21 from r²SCAN's linear response for F1-1, since this one's own ε∞ wasn't calculated. Adding the shift gives 3.72 eV.

S751, an ordered state, has 40 atoms in the cell that was calculated.
Relaxed:
P1; a 9.174, b 9.320, c 9.360, α 108.3, β 104.3, γ 115.5
K 0.200 0.328 0.396
K 0.292 0.658 0.094
K 0.824 0.692 0.657
Rb 0.317 0.925 0.877
V 0.039 0.158 0.891
V 0.930 0.351 0.669
V 0.507 0.827 0.589
V 0.527 0.646 0.857
V 0.511 0.202 0.416
V 0.480 0.402 0.176
V 0.945 0.789 0.085
V 0.056 0.604 0.330
Ag 0.755 0.103 0.166
Ag 0.596 0.302 0.827
Ag 0.818 0.920 0.385
Au 0.206 0.081 0.600
O 0.707 0.315 0.608
O 0.977 0.295 0.835
O 0.719 0.628 0.912
O 0.494 0.671 0.670
O 0.501 0.045 0.266
O 0.073 0.567 0.749
O 0.952 0.958 0.223
O 0.350 0.460 0.816
O 0.329 0.116 0.453
O 0.944 0.236 0.504
O 0.085 0.870 0.011
O 0.550 0.818 0.009
O 0.241 0.308 0.086
O 0.523 0.375 0.364
O 0.294 0.689 0.404
O 0.004 0.662 0.168
O 0.079 0.037 0.743
O 0.584 0.616 0.225
O 0.528 0.010 0.718
O 0.948 0.381 0.246
O 0.880 0.018 0.915
O 0.540 0.300 0.049
O 0.677 0.886 0.542
O 0.009 0.687 0.479
K has 8 to 10 O at 2.66–3.07 Å; Rb has 7 O at 2.67–3.19 Å; V has 4 O at 1.61–1.83 Å; Ag has 2 or 4 O at 2.14–2.52 Å; Au has 2 O at 2.00–2.01 Å.
By those neighbours, the K polyhedra share corners and edges with one another and form chains; no two Rb share an anion; the V polyhedra share corners with one another and form chains; no two Ag share an anion; no two Au share an anion. All the bonds between cations and anions together form a three-dimensional network.
Volume 15.35 Å³/atom. Energy +20.1 meV/atom above DFT's lowest, where the learned potential had +16.5 above its own lowest of these.
On the final k-mesh, 3×3×3, the largest force is 0.038 eV/Å.
The gap is 1.77 eV, and the smallest direct one 1.80 eV.
The valence top lies at k = (0.000, 0.333, 0.000) in the calculated cell's axes, and is 56% Ag d, 26% O p, 10% V d and 3% Au d. Its inverse masses along x, y and z are 0.17, 0.08 and 0.10 per electron mass.
The conduction bottom lies at k = (0.000, 0.000, 0.000) in the calculated cell's axes, and is 80% V d and 13% O p. Its inverse masses along x, y and z are 0.14, 0.21 and 0.14 per electron mass.
The relaxation and the bands in r²SCAN+rVV10 took 59.2 CPU core-hours.
In our DFT code, on that code's own k-mesh, r²SCAN without rVV10 gives a gap of 1.77 eV and the hybrid with 23.8% exact exchange 3.69 eV. That share is 1/ε∞, with ε∞ = 4.21 from r²SCAN's linear response for F1-1, since this one's own ε∞ wasn't calculated. Adding the shift gives 3.70 eV.

S922, an ordered state, has 40 atoms in the cell that was calculated.
Relaxed:
P1; a 7.255, b 7.470, c 11.600, α 95.7, β 91.8, γ 103.9
K 0.389 0.202 0.249
K 0.387 0.185 0.747
K 0.887 0.187 0.250
Rb 0.889 0.204 0.756
V 0.546 0.861 0.478
V 0.564 0.864 0.986
V 0.211 0.523 0.519
V 0.229 0.524 0.018
V 0.046 0.859 0.482
V 0.064 0.859 0.977
V 0.710 0.525 0.519
V 0.729 0.530 0.020
Ag 0.400 0.687 0.751
Ag 0.350 0.700 0.252
Ag 0.873 0.698 0.750
Au 0.908 0.693 0.249
O 0.655 0.356 0.923
O 0.072 0.930 0.843
O 0.105 0.032 0.078
O 0.545 0.935 0.346
O 0.583 0.029 0.582
O 0.678 0.351 0.421
O 0.791 0.784 0.980
O 0.995 0.587 0.992
O 0.754 0.460 0.156
O 0.155 0.351 0.418
O 0.480 0.596 0.503
O 0.777 0.789 0.488
O 0.204 0.448 0.150
O 0.562 0.928 0.849
O 0.612 0.042 0.082
O 0.050 0.928 0.344
O 0.100 0.035 0.580
O 0.224 0.453 0.653
O 0.294 0.787 0.989
O 0.215 0.357 0.916
O 0.505 0.614 0.038
O 0.984 0.606 0.530
O 0.691 0.459 0.655
O 0.272 0.781 0.479
K has 8 O at 2.69–3.17 Å; Rb has 8 O at 2.89–3.05 Å; V has 5 O at 1.61–2.00 Å, not counting any longer bonds; Ag has 2 O at 2.10–2.15 Å; Au has 2 O at 2.01 Å.
By those neighbours, the K polyhedra share faces with one another and form isolated groups and chains; no two Rb share an anion; the V polyhedra share corners and edges with one another and form chains; no two Ag share an anion; no two Au share an anion. All the bonds between cations and anions together form a three-dimensional network.
Volume 15.15 Å³/atom. Energy +32.9 meV/atom above DFT's lowest, where the learned potential had +18.6 above its own lowest of these.
On the final k-mesh, 4×3×2, the largest force is 0.024 eV/Å.
The gap is 2.19 eV, and the smallest direct one 2.21 eV.
The valence top lies at k = (0.000, 0.000, 0.000) in the calculated cell's axes, and is 43% Ag d, 41% O p and 8% Au d. Its inverse masses along x, y and z are 0.53, 0.15 and 0.46 per electron mass.
The conduction bottom lies at k = (0.000, 0.333, 0.000) in the calculated cell's axes, and is 85% V d and 11% O p. Its inverse masses along x, y and z are 0.19, 0.04 and 0.18 per electron mass.
The relaxation and the bands in r²SCAN+rVV10 took 6369 s on 60 CPU cores (Intel(R) Xeon(R) Processor).
In our DFT code, on that code's own k-mesh, r²SCAN without rVV10 gives a gap of 2.19 eV and the hybrid with 23.8% exact exchange 4.21 eV. That share is 1/ε∞, with ε∞ = 4.21 from r²SCAN's linear response for F1-1, since this one's own ε∞ wasn't calculated. Adding the shift gives 4.21 eV.

S982, an ordered state, has 40 atoms in the cell that was calculated.
Relaxed:
P1; a 7.148, b 8.617, c 9.361, α 101.4, β 100.2, γ 91.6
K 0.248 0.995 0.997
K 0.491 0.494 0.980
K 0.723 0.147 0.865
Rb 0.774 0.857 0.132
V 0.162 0.455 0.628
V 0.440 0.763 0.707
V 0.344 0.548 0.341
V 0.066 0.248 0.261
V 0.664 0.445 0.631
V 0.939 0.744 0.718
V 0.846 0.556 0.346
V 0.567 0.240 0.266
Ag 0.012 0.497 0.992
Ag 0.646 0.959 0.492
Ag 0.231 0.926 0.406
Au 0.033 0.097 0.615
O 0.329 0.312 0.307
O 0.391 0.730 0.456
O 0.175 0.428 0.796
O 0.087 0.053 0.251
O 0.176 0.698 0.663
O 0.447 0.953 0.696
O 0.412 0.503 0.617
O 0.124 0.264 0.520
O 0.101 0.495 0.377
O 0.475 0.769 0.887
O 0.026 0.258 0.083
O 0.290 0.588 0.175
O 0.829 0.287 0.306
O 0.860 0.747 0.426
O 0.728 0.429 0.805
O 0.536 0.049 0.277
O 0.681 0.703 0.671
O 0.958 0.947 0.732
O 0.904 0.516 0.595
O 0.636 0.260 0.537
O 0.601 0.490 0.366
O 0.985 0.732 0.893
O 0.526 0.231 0.085
O 0.816 0.556 0.167
K has 5 to 7 O at 2.54–2.98 Å; Rb has 6 O at 2.70–3.05 Å; V has 4 or 5 O at 1.62–2.18 Å (uncounted ones from 2.22); Ag has 2 to 6 O at 2.13–2.58 Å; Au has 2 O at 1.97–1.99 Å.
By those neighbours, the K polyhedra share corners and edges with one another and form sheets; no two Rb share an anion; the V polyhedra share corners and edges with one another and form chains; the Ag polyhedra share corners with one another and form isolated groups; no two Au share an anion. All the bonds between cations and anions together form a three-dimensional network.
Volume 13.88 Å³/atom. Energy +18.9 meV/atom above DFT's lowest, where the learned potential had +19.2 above its own lowest of these.
On the final k-mesh, 4×3×3, the largest force is 0.023 eV/Å.
The gap is 1.90 eV, and the smallest direct one 1.96 eV.
The valence top lies at k = (0.500, 0.000, 0.333) in the calculated cell's axes, and is 47% Ag d, 34% O p, 9% Au d and 5% V d. Its inverse masses along x, y and z are 0.34, 0.54 and 0.13 per electron mass.
The conduction bottom lies at k = (0.000, -0.333, 0.333) in the calculated cell's axes, and is 80% V d and 16% O p. Its inverse masses along x, y and z are 0.15, 0.02 and 0.03 per electron mass.
The relaxation and the bands in r²SCAN+rVV10 took 2052 s on 60 CPU cores (AMD EPYC).
In our DFT code, on that code's own k-mesh, r²SCAN without rVV10 gives a gap of 1.91 eV and the hybrid with 23.8% exact exchange 3.80 eV. That share is 1/ε∞, with ε∞ = 4.21 from r²SCAN's linear response for F1-1, since this one's own ε∞ wasn't calculated. Adding the shift gives 3.79 eV.
